# The electronic structure of RbMgAuBr4, state by state

The nominal charges in RbMgAuBr4 are Rb +1, Mg +2, Au +1 and Br -1. A search with a learned interatomic potential found its low states, of which a few were chosen to stand for the rest. The states were relaxed in DFT (VASP 6.6.1, r²SCAN+rVV10, PAW, a cutoff of 600 eV, no spin-orbit coupling and no U), keeping their symmetry. They were picked by the potential's energies, as the lowest states of the close polymorphs and of some unlike ones, so some low states are left out. The relaxations used a coarser k-mesh than the final energies and bands. A structure is given by its space group, its conventional cell in Å and degrees, and one atom of each site, with its Wyckoff position and fractional coordinates. Wave vectors and meshes refer to the primitive cell that was calculated, which isn't always the one printed. An atom's neighbours are those within 1.2 times the distance of its nearest, with each distance scaled by the two atoms' covalent radii, and any within the sum of those radii.

S1, an ordered state, has 28 atoms in the cell that was calculated.
Its relaxation, from the learned potential's structure, with the volume in Å³/atom, the pressure in GPa, the largest force in eV/Å and the energy in meV/atom above the last step's:
29.709 +0.53 0.218 +0.94
30.307 +0.14 0.213 +1.10
29.930 +0.03 0.009 0.00
Relaxed:
P21; a 9.758, b 6.804, c 13.109, α 90.0, β 105.7, γ 90.0
Rb 2a 0.572 0.347 0.324
Rb 2a 0.921 0.674 0.699
Mg 2a 0.691 0.779 0.045
Mg 2a 0.806 0.298 0.948
Au 2a 0.169 0.199 0.644
Au 2a 0.403 0.799 0.367
Br 2a 0.725 0.956 0.230
Br 2a 0.815 0.174 0.754
Br 2a 0.619 0.908 0.491
Br 2a 0.086 0.918 0.531
Br 2a 0.439 0.605 0.060
Br 2a 0.067 0.468 0.963
Br 2a 0.678 0.618 0.860
Br 2a 0.814 0.454 0.131
Rb has 7 or 9 Br at 3.32–3.97 Å; Mg has 6 Br at 2.60–2.78 Å; Au has 2 Br at 2.41–2.44 Å.
By those neighbours, the Rb polyhedra share corners, edges and faces with one another and form sheets; the Mg polyhedra share corners and edges with one another and form sheets; no two Au share an anion. All the bonds between cations and anions together form a three-dimensional network.

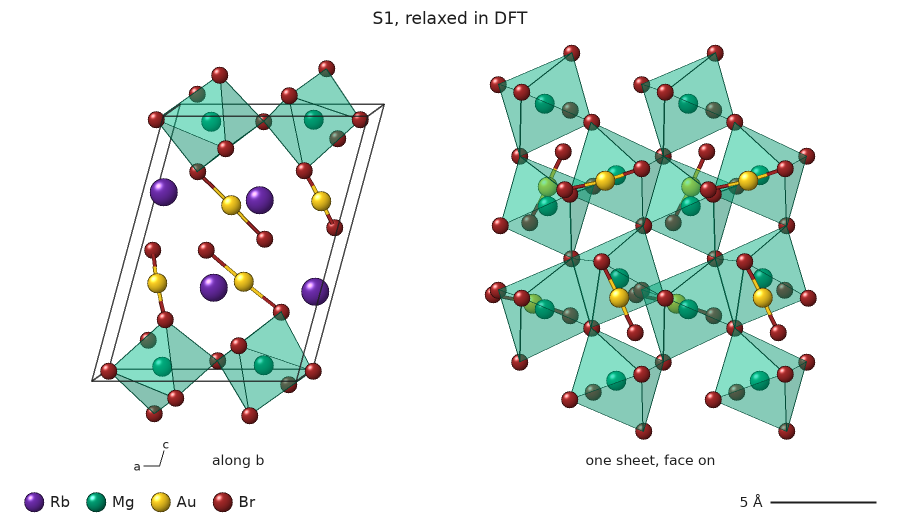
S1, relaxed in DFT, seen along b (left) and as one sheet, face on (right), with its conventional cell outlined. Polyhedra are drawn round Mg, and the bonds of Rb are left out.

Volume 29.93 Å³/atom. Energy +3.2 meV/atom above DFT's lowest, where the learned potential had 0.0 above its own lowest of these.
On the final k-mesh, 4×3×2, the largest force is 0.013 eV/Å.
The gap is 3.09 eV, and direct to within 0.005 eV.
The valence top lies at Γ, and is, by the weights at the k-mesh's own edge, 47% Au d, 43% Br p and 8% Au s. Its inverse masses along x, y and z are 0.55, 0.40 and 0.05 per electron mass.
The conduction bottom lies at Γ, and is, by the weights at the k-mesh's own edge, 28% Au d, 26% Br p, 20% Br s, 14% Au s and 5% Rb s. Its inverse masses along x, y and z are 1.93, 2.02 and 2.11 per electron mass.
The relaxation and the bands in r²SCAN+rVV10 took 2339 s on 60 CPU cores (Intel(R) Xeon(R) Processor).
In our DFT code, on that code's own k-mesh, r²SCAN without rVV10 gives a gap of 3.14 eV and the hybrid with 29.0% exact exchange 5.12 eV. That share is 1/ε∞, with ε∞ = 3.45 from r²SCAN's linear response for S3, since this one's own ε∞ wasn't calculated. Adding the shift gives 5.07 eV.
The bands nearest the valence top, in eV from it:
Γ: -0.90 -0.83 -0.81 -0.75 -0.50 -0.50 -0.29 0.00 3.09 3.95 3.98 4.55 4.63 4.97 4.99 5.24
Z: -0.77 -0.77 -0.73 -0.73 -0.46 -0.46 -0.13 -0.13 3.82 3.82 4.00 4.00 4.93 4.93 5.23 5.23
D: -0.79 -0.79 -0.73 -0.73 -0.48 -0.48 -0.11 -0.11 3.85 3.85 4.06 4.06 4.88 4.88 5.29 5.29
B: -0.90 -0.81 -0.79 -0.73 -0.48 -0.43 -0.28 -0.01 3.39 3.77 3.95 4.26 4.72 4.98 5.16 5.20
A: -0.89 -0.85 -0.77 -0.72 -0.53 -0.53 -0.22 -0.13 3.57 3.64 3.98 4.48 4.83 4.83 5.03 5.10
E: -0.79 -0.79 -0.71 -0.71 -0.49 -0.49 -0.18 -0.18 3.87 3.87 4.05 4.05 4.74 4.74 5.17 5.17
C_2: -0.82 -0.82 -0.72 -0.72 -0.46 -0.46 -0.20 -0.20 3.88 3.88 4.08 4.08 4.78 4.78 5.08 5.08
Y_2: -0.88 -0.80 -0.77 -0.68 -0.59 -0.56 -0.20 -0.11 3.64 3.66 3.98 4.48 4.84 4.87 4.95 5.07
0.5 of the way from Γ to Z: -0.84 -0.78 -0.77 -0.73 -0.47 -0.47 -0.24 -0.05 3.42 3.87 3.95 4.37 4.81 4.98 4.99 5.31
0.5 of the way from Z to D: -0.79 -0.79 -0.73 -0.73 -0.47 -0.47 -0.12 -0.12 3.84 3.84 4.03 4.03 4.91 4.91 5.25 5.25
0.5 of the way from D to B: -0.89 -0.79 -0.77 -0.71 -0.49 -0.46 -0.23 -0.03 3.60 3.89 3.93 4.29 4.75 4.91 5.16 5.19
0.5 of the way from B to Γ: -0.89 -0.81 -0.81 -0.74 -0.50 -0.46 -0.28 0.00 3.21 3.92 3.95 4.36 4.70 4.97 5.10 5.21
0.5 of the way from Γ to A: -0.90 -0.83 -0.80 -0.73 -0.51 -0.49 -0.27 -0.06 3.26 3.86 3.98 4.49 4.83 4.91 4.96 5.10
0.5 of the way from A to E: -0.84 -0.81 -0.75 -0.70 -0.53 -0.51 -0.20 -0.14 3.67 3.76 3.99 4.33 4.77 4.92 5.03 5.07
0.5 of the way from E to Z: -0.78 -0.78 -0.73 -0.73 -0.48 -0.48 -0.15 -0.15 3.84 3.84 4.03 4.03 4.82 4.82 5.22 5.22
0.5 of the way from Z to C_2: -0.79 -0.79 -0.73 -0.73 -0.46 -0.46 -0.16 -0.16 3.85 3.85 4.03 4.03 4.85 4.85 5.15 5.15
0.5 of the way from C_2 to Y_2: -0.84 -0.82 -0.75 -0.69 -0.54 -0.46 -0.22 -0.13 3.74 3.74 4.00 4.35 4.83 4.89 5.03 5.07
0.5 of the way from Y_2 to Γ: -0.90 -0.82 -0.79 -0.72 -0.55 -0.53 -0.25 -0.04 3.29 3.88 3.97 4.52 4.68 4.96 5.00 5.10
The density of states per eV and atom, smeared by 0.1 eV, against the energy in eV from the valence top. An orbital's share counts only what lies in the atoms' spheres. Energies with no states are left out. Columns: total, Br p, Br d, Rb d, Au s, Au d.
-5.4: 0.08 0.03 0.00 0.00 0.00 0.02
-5.2: 0.58 0.20 0.00 0.00 0.03 0.16
-5.0: 0.63 0.22 0.00 0.00 0.03 0.17
-4.8: 0.15 0.05 0.00 0.00 0.01 0.04
-4.6: 0.27 0.11 0.00 0.00 0.00 0.01
-4.4: 0.45 0.18 0.00 0.00 0.00 0.02
-4.2: 0.26 0.10 0.00 0.00 0.00 0.02
-4.0: 0.38 0.15 0.00 0.00 0.00 0.04
-3.8: 0.68 0.25 0.00 0.00 0.00 0.13
-3.6: 1.15 0.39 0.00 0.00 0.00 0.29
-3.4: 1.23 0.43 0.00 0.00 0.00 0.32
-3.2: 0.97 0.38 0.00 0.00 0.00 0.18
-3.0: 1.08 0.45 0.00 0.00 0.00 0.17
-2.8: 1.15 0.49 0.00 0.00 0.00 0.18
-2.6: 1.06 0.47 0.00 0.00 0.00 0.15
-2.4: 1.16 0.51 0.00 0.00 0.00 0.19
-2.2: 1.46 0.56 0.00 0.00 0.00 0.39
-2.0: 1.98 0.60 0.00 0.00 0.01 0.79
-1.8: 1.84 0.66 0.00 0.00 0.01 0.62
-1.6: 1.53 0.59 0.00 0.00 0.01 0.47
-1.4: 1.28 0.56 0.00 0.00 0.01 0.31
-1.2: 1.16 0.51 0.00 0.00 0.02 0.26
-1.0: 0.97 0.40 0.00 0.00 0.01 0.27
-0.8: 1.11 0.40 0.00 0.00 0.01 0.40
-0.6: 0.60 0.22 0.00 0.00 0.01 0.22
-0.4: 0.45 0.17 0.00 0.00 0.01 0.16
-0.2: 0.43 0.14 0.00 0.00 0.02 0.16
0.0: 0.22 0.07 0.00 0.00 0.01 0.08
0.2: 0.01 0.00 0.00 0.00 0.00 0.00
3.0: 0.01 0.00 0.00 0.00 0.00 0.00
3.2: 0.01 0.00 0.00 0.00 0.00 0.00
3.4: 0.09 0.02 0.00 0.00 0.01 0.01
3.6: 0.16 0.03 0.00 0.00 0.02 0.02
3.8: 0.40 0.08 0.01 0.00 0.06 0.04
4.0: 0.44 0.09 0.02 0.00 0.06 0.05
4.2: 0.13 0.02 0.00 0.00 0.02 0.01
4.4: 0.16 0.03 0.01 0.00 0.02 0.01
4.6: 0.11 0.01 0.00 0.00 0.01 0.00
4.8: 0.43 0.03 0.02 0.01 0.01 0.00
5.0: 0.52 0.04 0.02 0.01 0.01 0.00
5.2: 0.41 0.04 0.02 0.01 0.00 0.00
5.4: 0.40 0.04 0.02 0.01 0.01 0.00
5.6: 0.49 0.04 0.03 0.01 0.00 0.00
5.8: 0.48 0.04 0.02 0.02 0.00 0.00
6.0: 0.53 0.04 0.02 0.02 0.00 0.00
6.2: 0.35 0.02 0.02 0.02 0.00 0.00
6.4: 0.61 0.04 0.03 0.03 0.00 0.00
6.6: 0.80 0.05 0.05 0.04 0.00 0.01
6.8: 0.70 0.05 0.04 0.05 0.00 0.01
7.0: 0.58 0.04 0.04 0.04 0.00 0.00
7.2: 0.68 0.04 0.04 0.06 0.00 0.01
7.4: 0.79 0.05 0.05 0.07 0.00 0.01
7.6: 0.82 0.05 0.06 0.08 0.00 0.01

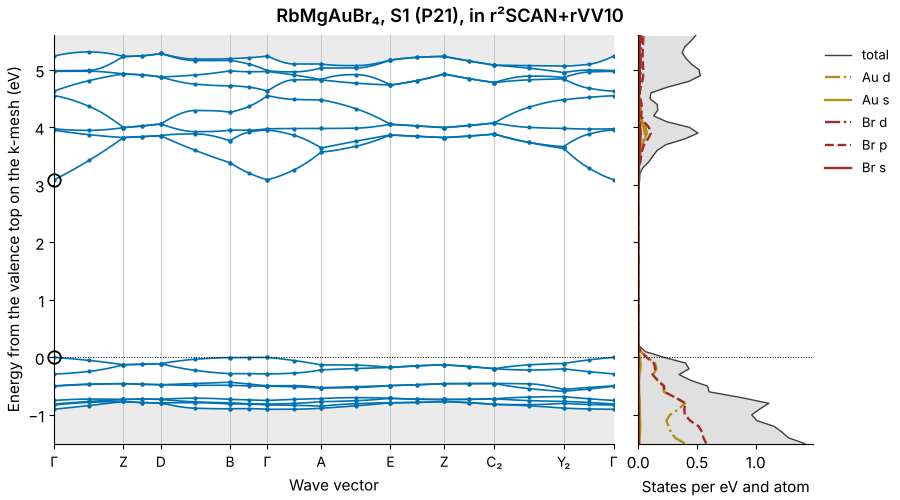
Bands and density of states of S1, in its cell of 28 atoms. The gap is 3.09 eV and direct. The valence top lies at Γ with most weight on Au d, and the conduction bottom at Γ with most on Au d. Dots are calculated levels and lines join them in order of energy; only 16 bands round the valence top were kept, and any others lie in the grey areas. Rings mark the band edges.

S10, an ordered state, has 14 atoms in the cell that was calculated.
Its relaxation, from the learned potential's structure, with the volume in Å³/atom, the pressure in GPa, the largest force in eV/Å and the energy in meV/atom above the last step's:
30.875 +0.48 0.209 +1.29
30.261 +0.78 0.210 +1.70
30.748 +0.03 0.016 0.00
Relaxed:
P-1; a 6.659, b 7.269, c 9.489, α 73.9, β 77.3, γ 86.8
Rb 2i 0.018 0.359 0.303
Mg 2i 0.725 0.918 0.091
Au 1f 0.500 0.000 0.500
Au 1h 0.500 0.500 0.500
Br 2i 0.537 0.559 0.232
Br 2i 0.173 0.097 0.632
Br 2i 0.074 0.752 0.017
Br 2i 0.622 0.916 0.840
Rb has 7 Br at 3.32–3.68 Å; Mg has 6 Br at 2.58–2.83 Å; Au has 2 Br at 2.42–2.43 Å.
By those neighbours, the Rb polyhedra share corners and edges with one another and form sheets; the Mg polyhedra share edges with one another and form chains; no two Au share an anion. All the bonds between cations and anions together form a three-dimensional network.

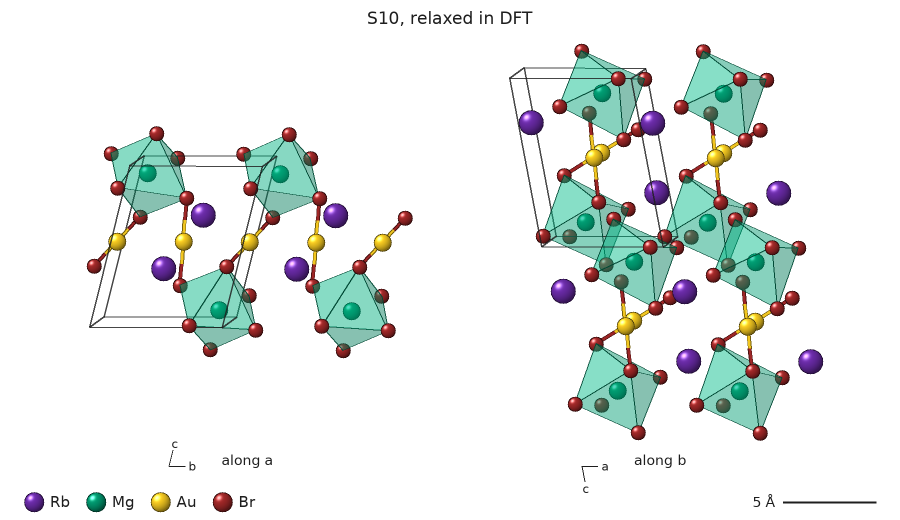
S10, relaxed in DFT, seen along a (left) and along b (right), with its conventional cell outlined. Polyhedra are drawn round Mg, and the bonds of Rb are left out.

Volume 30.75 Å³/atom. Energy +8.1 meV/atom above DFT's lowest, where the learned potential had +2.8 above its own lowest of these.
On the final k-mesh, 4×4×3, the largest force is 0.017 eV/Å.
The gap is 3.20 eV, and the smallest direct one 3.41 eV.
The valence top lies at T_2, and is, by the weights at the k-mesh's own edge, 47% Au d, 42% Br p and 9% Au s. Its inverse masses along x, y and z are 0.36, 1.04 and 0.88 per electron mass.
The conduction bottom lies at Γ, and is, by the weights at the k-mesh's own edge, 29% Au d, 29% Br p, 18% Br s, 14% Au s and 5% Rb s. Its inverse masses along x, y and z are 1.53, 1.36 and 2.48 per electron mass.
The relaxation and the bands in r²SCAN+rVV10 took 2349 s on 16 CPU cores (AMD EPYC).
In our DFT code, on that code's own k-mesh, r²SCAN without rVV10 gives a gap of 3.31 eV and the hybrid with 29.0% exact exchange 5.30 eV. That share is 1/ε∞, with ε∞ = 3.45 from r²SCAN's linear response for S3, since this one's own ε∞ wasn't calculated. Adding the shift gives 5.20 eV.
The bands nearest the valence top, in eV from it:
Γ: -0.99 -0.94 -0.90 -0.67 -0.55 -0.52 -0.50 -0.16 3.25 4.15 4.60 5.43 5.60 5.81 6.24 6.39
X: -1.03 -0.93 -0.91 -0.82 -0.67 -0.62 -0.48 -0.47 3.79 3.84 5.21 5.25 5.84 5.88 6.33 6.95
Y: -1.01 -0.85 -0.82 -0.72 -0.60 -0.58 -0.47 -0.14 3.85 4.07 4.40 4.92 5.73 5.96 6.27 7.01
Z: -1.05 -0.89 -0.86 -0.76 -0.56 -0.51 -0.30 -0.04 3.86 4.34 4.47 5.06 5.63 5.97 6.31 6.33
R_2: -0.98 -0.92 -0.86 -0.83 -0.73 -0.59 -0.55 -0.30 3.92 3.98 4.70 5.64 6.04 6.06 6.35 6.65
T_2: -1.01 -0.98 -0.86 -0.75 -0.67 -0.54 -0.34 0.04 4.00 4.11 4.47 5.02 5.95 6.09 6.12 6.64
U_2: -1.09 -0.97 -0.82 -0.76 -0.70 -0.61 -0.46 -0.32 3.75 3.89 5.30 5.75 5.83 6.01 6.10 6.52
V_2: -1.07 -1.01 -0.82 -0.77 -0.68 -0.64 -0.48 -0.38 3.91 4.03 4.71 5.45 5.79 6.02 6.87 6.96
0.25 of the way from Γ to X: -1.00 -0.98 -0.91 -0.67 -0.60 -0.51 -0.50 -0.20 3.31 4.14 4.68 5.38 5.64 5.77 6.26 6.49
0.5 of the way from Γ to X: -1.07 -0.97 -0.91 -0.73 -0.67 -0.51 -0.48 -0.31 3.46 4.07 4.92 5.32 5.64 5.76 6.31 6.73
0.75 of the way from Γ to X: -1.08 -0.93 -0.87 -0.84 -0.70 -0.53 -0.48 -0.44 3.64 3.96 5.11 5.36 5.61 5.88 6.35 6.96
0.25 of the way from Y to Γ: -1.00 -0.85 -0.83 -0.72 -0.64 -0.54 -0.47 -0.15 3.73 4.14 4.45 4.98 5.65 5.94 6.27 6.83
0.5 of the way from Y to Γ: -1.02 -0.88 -0.85 -0.73 -0.68 -0.50 -0.46 -0.16 3.53 4.20 4.53 5.16 5.56 5.79 6.33 6.66
0.75 of the way from Y to Γ: -1.02 -0.95 -0.88 -0.71 -0.62 -0.51 -0.47 -0.16 3.34 4.18 4.58 5.36 5.59 5.70 6.38 6.45
0.25 of the way from Γ to Z: -1.00 -0.95 -0.89 -0.71 -0.54 -0.50 -0.46 -0.15 3.32 4.17 4.59 5.38 5.63 5.86 6.22 6.38
0.5 of the way from Γ to Z: -1.02 -0.93 -0.87 -0.77 -0.53 -0.49 -0.37 -0.12 3.51 4.23 4.56 5.26 5.66 5.98 6.13 6.41
0.75 of the way from Γ to Z: -1.05 -0.90 -0.86 -0.78 -0.55 -0.50 -0.32 -0.06 3.75 4.30 4.50 5.13 5.65 6.01 6.15 6.44
0.25 of the way from R_2 to Γ: -0.95 -0.92 -0.90 -0.81 -0.76 -0.59 -0.54 -0.27 3.83 4.03 4.70 5.66 5.97 6.01 6.33 6.73
0.5 of the way from R_2 to Γ: -0.97 -0.92 -0.87 -0.84 -0.78 -0.53 -0.51 -0.23 3.61 4.10 4.71 5.56 5.65 5.98 6.23 6.86
0.75 of the way from R_2 to Γ: -0.99 -0.95 -0.87 -0.73 -0.69 -0.51 -0.47 -0.18 3.37 4.15 4.67 5.34 5.67 5.76 6.30 6.59
0.25 of the way from Γ to T_2: -1.00 -0.95 -0.88 -0.69 -0.66 -0.47 -0.44 -0.13 3.34 4.20 4.57 5.32 5.66 5.78 6.29 6.49
0.5 of the way from Γ to T_2: -0.99 -0.91 -0.86 -0.77 -0.71 -0.47 -0.38 -0.05 3.58 4.26 4.51 5.16 5.63 6.08 6.13 6.66
0.75 of the way from Γ to T_2: -1.01 -0.95 -0.83 -0.79 -0.69 -0.51 -0.35 0.02 3.83 4.22 4.47 5.05 5.79 6.01 6.31 6.61
0.25 of the way from U_2 to Γ: -1.02 -0.97 -0.83 -0.77 -0.70 -0.55 -0.46 -0.32 3.71 3.90 5.29 5.57 5.75 5.97 6.17 6.42
0.5 of the way from U_2 to Γ: -1.00 -0.96 -0.87 -0.78 -0.62 -0.51 -0.48 -0.26 3.55 3.98 5.09 5.43 5.65 5.86 6.25 6.33
0.75 of the way from U_2 to Γ: -0.99 -0.94 -0.91 -0.72 -0.56 -0.53 -0.49 -0.19 3.34 4.08 4.76 5.43 5.62 5.82 6.25 6.34
0.25 of the way from Γ to V_2: -1.03 -0.96 -0.90 -0.73 -0.61 -0.49 -0.46 -0.20 3.39 4.11 4.72 5.39 5.61 5.68 6.29 6.51
0.5 of the way from Γ to V_2: -1.08 -0.93 -0.85 -0.80 -0.67 -0.52 -0.45 -0.28 3.69 4.01 4.73 5.46 5.51 5.98 6.42 6.74
0.75 of the way from Γ to V_2: -1.10 -0.98 -0.82 -0.76 -0.67 -0.57 -0.53 -0.33 3.90 3.99 4.64 5.47 5.73 6.16 6.71 6.86
The density of states per eV and atom, smeared by 0.1 eV, against the energy in eV from the valence top. An orbital's share counts only what lies in the atoms' spheres. Energies with no states are left out. Columns: total, Br p, Br d, Rb d, Au s, Au d.
-5.2: 0.11 0.04 0.00 0.00 0.00 0.03
-5.0: 1.03 0.35 0.01 0.00 0.05 0.30
-4.8: 0.29 0.10 0.00 0.00 0.01 0.09
-4.2: 0.07 0.02 0.00 0.00 0.00 0.01
-4.0: 0.48 0.17 0.00 0.00 0.00 0.08
-3.8: 0.55 0.20 0.00 0.00 0.00 0.08
-3.6: 0.63 0.21 0.00 0.00 0.00 0.14
-3.4: 1.33 0.40 0.00 0.00 0.00 0.43
-3.2: 1.15 0.40 0.00 0.00 0.00 0.28
-3.0: 0.86 0.36 0.00 0.00 0.00 0.12
-2.8: 1.09 0.48 0.00 0.00 0.00 0.11
-2.6: 1.11 0.50 0.00 0.00 0.01 0.12
-2.4: 0.95 0.40 0.00 0.00 0.01 0.14
-2.2: 1.25 0.42 0.00 0.00 0.01 0.37
-2.0: 1.83 0.49 0.00 0.00 0.01 0.79
-1.8: 1.62 0.44 0.00 0.00 0.01 0.71
-1.6: 1.53 0.52 0.00 0.00 0.01 0.54
-1.4: 1.19 0.55 0.00 0.00 0.01 0.22
-1.2: 1.45 0.74 0.00 0.00 0.01 0.19
-1.0: 1.49 0.68 0.00 0.00 0.01 0.34
-0.8: 1.52 0.66 0.00 0.00 0.01 0.41
-0.6: 1.37 0.63 0.00 0.00 0.01 0.34
-0.4: 0.86 0.38 0.00 0.00 0.02 0.22
-0.2: 0.40 0.14 0.00 0.00 0.02 0.13
0.0: 0.13 0.04 0.00 0.00 0.01 0.05
0.2: 0.01 0.00 0.00 0.00 0.00 0.00
3.2: 0.01 0.00 0.00 0.00 0.00 0.00
3.4: 0.04 0.01 0.00 0.00 0.00 0.01
3.6: 0.17 0.04 0.00 0.00 0.02 0.02
3.8: 0.40 0.09 0.01 0.00 0.05 0.05
4.0: 0.53 0.11 0.02 0.00 0.06 0.06
4.2: 0.25 0.04 0.01 0.00 0.02 0.01
4.4: 0.19 0.02 0.01 0.00 0.02 0.01
4.6: 0.20 0.02 0.01 0.00 0.02 0.01
4.8: 0.20 0.01 0.00 0.01 0.01 0.00
5.0: 0.16 0.01 0.00 0.01 0.00 0.00
5.2: 0.24 0.02 0.01 0.01 0.00 0.00
5.4: 0.30 0.02 0.01 0.01 0.01 0.00
5.6: 0.45 0.04 0.02 0.01 0.01 0.00
5.8: 0.49 0.04 0.02 0.01 0.01 0.00
6.0: 0.52 0.05 0.03 0.01 0.01 0.00
6.2: 0.39 0.03 0.02 0.01 0.01 0.00
6.4: 0.39 0.03 0.02 0.02 0.01 0.00
6.6: 0.41 0.02 0.02 0.02 0.01 0.00
6.8: 0.56 0.03 0.03 0.04 0.01 0.00
7.0: 0.74 0.04 0.04 0.05 0.01 0.01
7.2: 0.70 0.04 0.04 0.07 0.01 0.01
7.4: 0.79 0.04 0.05 0.08 0.00 0.01
7.6: 0.85 0.05 0.05 0.09 0.01 0.01
7.8: 0.88 0.05 0.06 0.09 0.01 0.01
8.0: 0.97 0.06 0.07 0.10 0.01 0.01
8.2: 0.83 0.05 0.06 0.10 0.00 0.01

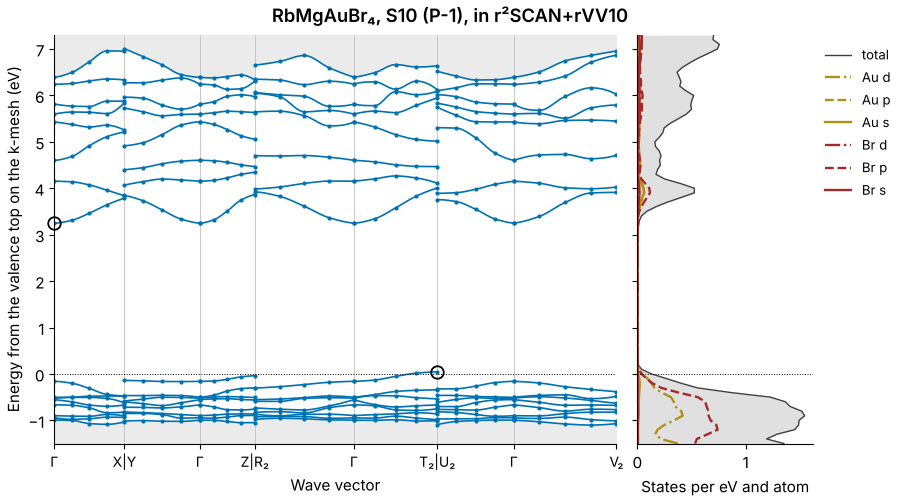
Bands and density of states of S10, in its cell of 14 atoms. The gap is 3.20 eV and indirect. The valence top lies at T₂ with most weight on Au d, and the conduction bottom at Γ with most on Au d. Dots are calculated levels and lines join them in order of energy; only 16 bands round the valence top were kept, and any others lie in the grey areas. Rings mark the band edges.

S147, an ordered state, has 14 atoms in the cell that was calculated.
Relaxed:
C2; a 16.060, b 9.403, c 6.627, α 90.0, β 113.8, γ 90.0
Rb 4c 0.281 0.852 0.902
Mg 2a 0.500 0.338 0.000
Mg 2b 0.500 0.145 0.500
Au 4c 0.510 0.731 0.285
Br 4c 0.615 0.924 0.463
Br 4c 0.604 0.148 0.919
Br 4c 0.899 0.051 0.078
Br 4c 0.605 0.332 0.415
Rb has 7 Br at 3.28–3.91 Å; Mg has 6 Br at 2.58–2.86 Å; Au has 2 Br at 2.43–2.44 Å.
By those neighbours, the Rb polyhedra share corners and edges with one another and form sheets; the Mg polyhedra share edges with one another and form chains; no two Au share an anion. All the bonds between cations and anions together form a three-dimensional network.
Volume 32.70 Å³/atom. Energy +17.5 meV/atom above DFT's lowest, where the learned potential had +10.8 above its own lowest of these.
On the final k-mesh, 4×3×3, the largest force is 0.010 eV/Å.
The gap is 2.87 eV, and the smallest direct one 2.90 eV.
The valence top lies at Y_2, and is, by the weights at the k-mesh's own edge, 66% Au d, 24% Br p and 9% Au s. Its inverse masses along x, y and z are 0.32, 0.62 and 1.58 per electron mass.
The conduction bottom lies at Γ, and is, by the weights at the k-mesh's own edge, 29% Br p, 28% Au d, 17% Br s, 16% Au s and 4% Rb s. Its inverse masses along x, y and z are 1.48, 2.00 and 1.66 per electron mass.
The relaxation and the bands in r²SCAN+rVV10 took 2490 s on 16 CPU cores (Intel(R) Xeon(R) Processor @ 2.80GHz).
In our DFT code, on that code's own k-mesh, r²SCAN without rVV10 gives a gap of 2.93 eV and the hybrid with 29.0% exact exchange 4.95 eV. That share is 1/ε∞, with ε∞ = 3.45 from r²SCAN's linear response for S3, since this one's own ε∞ wasn't calculated. Adding the shift gives 4.89 eV.

S165, an ordered state, has 28 atoms in the cell that was calculated.
Its relaxation, from the learned potential's structure, with the volume in Å³/atom, the pressure in GPa, the largest force in eV/Å and the energy in meV/atom above the last step's:
30.650 +0.43 0.196 +0.72
31.267 +0.11 0.195 +0.95
30.821 +0.03 0.008 0.00
Relaxed:
P21/m; a 6.739, b 7.291, c 17.653, α 90.0, β 95.8, γ 90.0
Rb 2e 0.303 0.250 0.474
Rb 2e 0.699 0.250 0.984
Mg 2e 0.693 0.250 0.255
Mg 2e 0.465 0.250 0.754
Au 2e 0.149 0.250 0.157
Au 2e 0.863 0.250 0.663
Br 2e 0.199 0.250 0.023
Br 2e 0.832 0.250 0.526
Br 4f 0.602 0.501 0.351
Br 4f 0.357 0.002 0.849
Br 2e 0.075 0.250 0.288
Br 2e 0.845 0.250 0.799
Rb has 9 Br at 3.37–3.76 Å; Mg has 5 Br at 2.58–2.62 Å; Au has 2 Br at 2.40–2.43 Å.
By those neighbours, the Rb polyhedra share corners, edges and faces with one another and form sheets; the Mg polyhedra share edges with one another and form chains; no two Au share an anion. All the bonds between cations and anions together form a three-dimensional network.

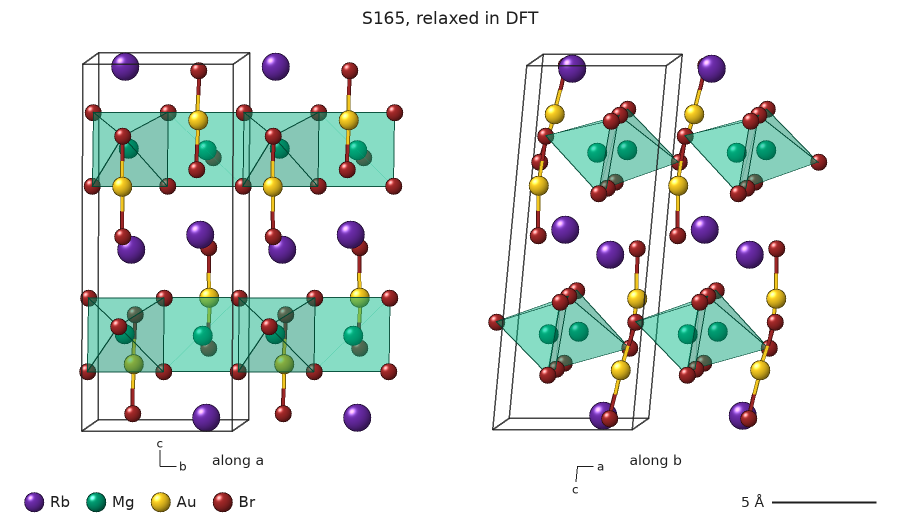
S165, relaxed in DFT, seen along a (left) and along b (right), with its conventional cell outlined. Polyhedra are drawn round Mg, and the bonds of Rb are left out.

Volume 30.82 Å³/atom. Energy +15.3 meV/atom above DFT's lowest, where the learned potential had +11.4 above its own lowest of these.
On the final k-mesh, 4×3×2, the largest force is 0.013 eV/Å.
The gap is 3.43 eV, and the smallest direct one 3.67 eV.
The valence top lies at Z, and is, by the weights at the k-mesh's own edge, 47% Au d, 47% Br p and 5% Au s, 2-fold degenerate or nearly so. Its inverse masses along x, y and z, as a mean over those bands, are 0.12, 0.66 and 0.30 per electron mass.
The conduction bottom lies at Γ, and is, by the weights at the k-mesh's own edge, 27% Au d, 24% Br p, 21% Br s, 14% Au s and 6% Rb s. Its inverse masses along x, y and z are 1.52, 1.53 and 3.42 per electron mass.
The relaxation and the bands in r²SCAN+rVV10 took 2642 s on 60 CPU cores (AMD EPYC).
In our DFT code, on that code's own k-mesh, r²SCAN without rVV10 gives a gap of 3.54 eV and the hybrid with 29.0% exact exchange 5.62 eV. That share is 1/ε∞, with ε∞ = 3.45 from r²SCAN's linear response for S3, since this one's own ε∞ wasn't calculated. Adding the shift gives 5.50 eV.
The bands nearest the valence top, in eV from it:
Γ: -0.49 -0.46 -0.43 -0.41 -0.36 -0.31 -0.30 -0.18 3.49 4.26 4.42 4.46 4.97 5.17 5.49 5.50
Z: -0.42 -0.42 -0.36 -0.36 -0.01 -0.01 0.06 0.06 4.16 4.16 4.53 4.53 5.52 5.52 5.69 5.69
D: -0.42 -0.42 -0.36 -0.36 -0.01 -0.01 0.04 0.04 4.31 4.31 4.39 4.39 5.52 5.52 5.70 5.70
B: -0.49 -0.48 -0.40 -0.40 -0.39 -0.38 -0.20 -0.19 3.83 3.86 4.42 4.59 4.96 5.04 5.41 5.63
A: -0.38 -0.38 -0.29 -0.28 -0.27 -0.26 -0.18 -0.14 4.13 4.29 4.37 4.42 5.19 5.22 5.25 5.33
E: -0.33 -0.33 -0.28 -0.28 -0.05 -0.05 0.01 0.01 4.44 4.44 4.49 4.49 5.40 5.40 5.58 5.58
C_2: -0.38 -0.38 -0.27 -0.27 -0.05 -0.05 0.02 0.02 4.29 4.29 4.63 4.63 5.40 5.40 5.59 5.59
Y_2: -0.40 -0.37 -0.30 -0.28 -0.26 -0.25 -0.23 -0.13 4.08 4.09 4.38 4.59 5.19 5.23 5.30 5.40
0.5 of the way from Γ to Z: -0.46 -0.43 -0.39 -0.36 -0.20 -0.12 -0.10 -0.09 3.72 4.35 4.40 4.52 5.20 5.36 5.67 5.68
0.5 of the way from Z to D: -0.42 -0.42 -0.36 -0.36 -0.01 -0.01 0.05 0.05 4.21 4.21 4.48 4.48 5.52 5.52 5.70 5.70
0.5 of the way from D to B: -0.46 -0.44 -0.37 -0.37 -0.16 -0.14 -0.10 -0.10 4.00 4.04 4.42 4.56 5.17 5.26 5.65 5.72
0.5 of the way from B to Γ: -0.49 -0.47 -0.41 -0.41 -0.37 -0.36 -0.23 -0.18 3.59 4.13 4.41 4.54 4.96 5.11 5.43 5.59
0.5 of the way from Γ to A: -0.47 -0.36 -0.33 -0.33 -0.30 -0.30 -0.24 -0.15 3.84 4.15 4.35 4.61 4.99 5.12 5.41 5.52
0.5 of the way from A to E: -0.36 -0.34 -0.29 -0.26 -0.18 -0.14 -0.11 -0.07 4.26 4.37 4.43 4.46 5.30 5.38 5.42 5.52
0.5 of the way from E to Z: -0.46 -0.46 -0.41 -0.41 -0.04 -0.04 0.03 0.03 4.27 4.27 4.53 4.53 5.53 5.53 5.72 5.72
0.5 of the way from Z to C_2: -0.45 -0.45 -0.42 -0.42 -0.03 -0.03 0.04 0.04 4.22 4.22 4.57 4.57 5.53 5.53 5.74 5.74
0.5 of the way from C_2 to Y_2: -0.39 -0.36 -0.30 -0.28 -0.14 -0.13 -0.11 -0.09 4.19 4.19 4.48 4.63 5.33 5.36 5.46 5.53
0.5 of the way from Y_2 to Γ: -0.48 -0.35 -0.33 -0.33 -0.30 -0.30 -0.25 -0.15 3.76 4.23 4.35 4.56 4.99 5.18 5.48 5.51
The density of states per eV and atom, smeared by 0.1 eV, against the energy in eV from the valence top. An orbital's share counts only what lies in the atoms' spheres. Energies with no states are left out. Columns: total, Br p, Br d, Rb d, Au s, Au d.
-4.8: 0.35 0.12 0.00 0.00 0.02 0.10
-4.6: 0.99 0.34 0.01 0.00 0.04 0.28
-4.4: 0.09 0.03 0.00 0.00 0.00 0.02
-4.2: 0.06 0.02 0.00 0.00 0.00 0.00
-4.0: 0.21 0.08 0.00 0.00 0.00 0.01
-3.8: 0.63 0.24 0.00 0.00 0.00 0.06
-3.6: 0.50 0.19 0.00 0.00 0.00 0.05
-3.4: 0.25 0.10 0.00 0.00 0.00 0.04
-3.2: 1.07 0.38 0.00 0.00 0.00 0.24
-3.0: 1.27 0.47 0.00 0.00 0.00 0.28
-2.8: 1.36 0.51 0.00 0.00 0.00 0.30
-2.6: 1.07 0.42 0.00 0.00 0.00 0.20
-2.4: 1.12 0.51 0.00 0.00 0.00 0.12
-2.2: 1.12 0.53 0.00 0.00 0.00 0.11
-2.0: 1.11 0.50 0.00 0.00 0.01 0.15
-1.8: 1.32 0.55 0.00 0.00 0.01 0.27
-1.6: 1.36 0.50 0.00 0.00 0.01 0.42
-1.4: 2.08 0.76 0.00 0.00 0.00 0.70
-1.2: 1.79 0.63 0.00 0.00 0.00 0.68
-1.0: 1.33 0.54 0.00 0.00 0.00 0.41
-0.8: 1.01 0.40 0.00 0.00 0.02 0.30
-0.6: 1.27 0.45 0.00 0.00 0.03 0.43
-0.4: 1.39 0.50 0.00 0.00 0.03 0.48
-0.2: 0.85 0.31 0.00 0.00 0.02 0.30
0.0: 0.65 0.22 0.00 0.00 0.02 0.25
0.2: 0.04 0.01 0.00 0.00 0.00 0.02
3.4: 0.01 0.00 0.00 0.00 0.00 0.00
3.6: 0.02 0.00 0.00 0.00 0.00 0.00
3.8: 0.07 0.01 0.00 0.00 0.01 0.01
4.0: 0.16 0.03 0.00 0.00 0.02 0.02
4.2: 0.33 0.06 0.01 0.00 0.05 0.03
4.4: 0.52 0.11 0.02 0.00 0.08 0.05
4.6: 0.30 0.07 0.01 0.00 0.05 0.03
4.8: 0.04 0.01 0.00 0.00 0.00 0.00
5.0: 0.10 0.01 0.00 0.00 0.00 0.00
5.2: 0.23 0.02 0.01 0.00 0.00 0.00
5.4: 0.51 0.05 0.02 0.01 0.01 0.00
5.6: 0.51 0.05 0.02 0.01 0.01 0.00
5.8: 0.49 0.04 0.02 0.01 0.01 0.00
6.0: 0.57 0.04 0.03 0.02 0.00 0.00
6.2: 0.64 0.05 0.03 0.02 0.00 0.00
6.4: 0.56 0.04 0.03 0.02 0.00 0.00
6.6: 0.59 0.05 0.03 0.03 0.00 0.00
6.8: 0.69 0.06 0.03 0.04 0.00 0.00
7.0: 0.59 0.04 0.03 0.04 0.00 0.00
7.2: 0.52 0.03 0.03 0.04 0.00 0.00
7.4: 0.70 0.04 0.04 0.05 0.01 0.01
7.6: 0.86 0.05 0.05 0.07 0.01 0.01
7.8: 0.74 0.05 0.05 0.07 0.01 0.01

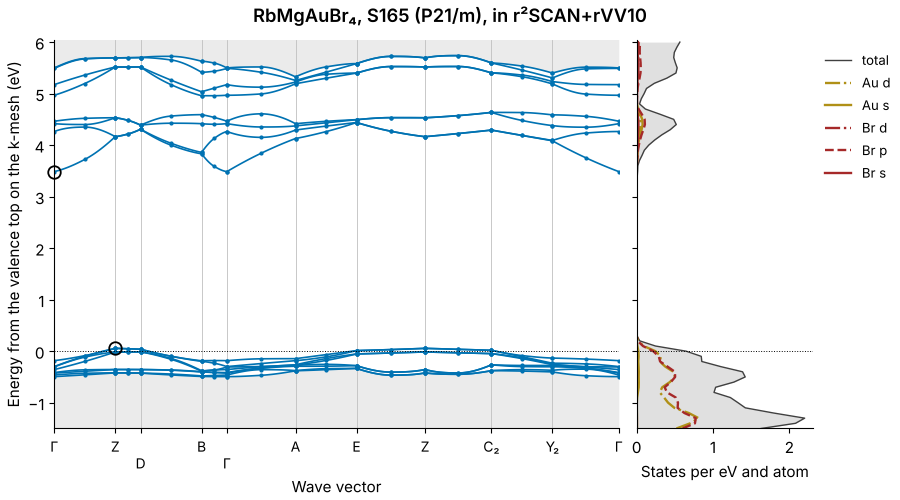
Bands and density of states of S165, in its cell of 28 atoms. The gap is 3.43 eV and indirect. The valence top lies at Z with most weight on Au d, and the conduction bottom at Γ with most on Au d. Dots are calculated levels and lines join them in order of energy; only 16 bands round the valence top were kept, and any others lie in the grey areas. Rings mark the band edges.

S167, an ordered state, has 14 atoms in the cell that was calculated.
Relaxed:
P21/m; a 6.764, b 7.270, c 9.072, α 90.0, β 103.9, γ 90.0
Rb 2e 0.203 0.750 0.546
Mg 2e 0.908 0.750 0.989
Au 2e 0.440 0.250 0.815
Br 2e 0.661 0.750 0.458
Br 2e 0.486 0.250 0.089
Br 4f 0.969 0.498 0.800
Rb has 9 Br at 3.38–3.75 Å; Mg has 5 Br at 2.59–2.61 Å; Au has 2 Br at 2.40–2.43 Å.
By those neighbours, the Rb polyhedra share corners, edges and faces with one another and form sheets; the Mg polyhedra share edges with one another and form chains; no two Au share an anion. All the bonds between cations and anions together form a three-dimensional network.
Volume 30.92 Å³/atom. Energy +16.0 meV/atom above DFT's lowest, where the learned potential had +11.4 above its own lowest of these.
On the final k-mesh, 4×3×3, the largest force is 0.011 eV/Å.
The gap is 3.45 eV, and the smallest direct one 3.79 eV.
The valence top lies at D, and is, by the weights at the k-mesh's own edge, 47% Br p, 47% Au d and 5% Au s, 2-fold degenerate or nearly so. Its inverse masses along x, y and z, as a mean over those bands, are 0.13, 0.92 and 0.39 per electron mass.
The conduction bottom lies at Γ, and is, by the weights at the k-mesh's own edge, 27% Au d, 24% Br p, 21% Br s, 15% Au s and 6% Rb s. Its inverse masses along x, y and z are 1.43, 1.46 and 3.45 per electron mass.
The relaxation and the bands in r²SCAN+rVV10 took 1039 s on 16 CPU cores (AMD EPYC).
In our DFT code, on that code's own k-mesh, r²SCAN without rVV10 gives a gap of 3.56 eV and the hybrid with 29.0% exact exchange 5.63 eV. That share is 1/ε∞, with ε∞ = 3.45 from r²SCAN's linear response for S3, since this one's own ε∞ wasn't calculated. Adding the shift gives 5.52 eV.

S2, an ordered state, has 56 atoms in the cell that was calculated.
Its relaxation, from the learned potential's structure, with the volume in Å³/atom, the pressure in GPa, the largest force in eV/Å and the energy in meV/atom above the last step's:
29.458 +0.54 0.236 +1.13
30.051 +0.15 0.227 +1.22
29.726 -0.01 0.038 0.00
Relaxed:
P-1; a 6.834, b 14.017, c 18.085, α 74.1, β 88.3, γ 87.7
Rb 2i 0.633 0.432 0.765
Rb 2i 0.138 0.830 0.981
Rb 2i 0.285 0.076 0.745
Rb 2i 0.870 0.695 0.507
Mg 2i 0.265 0.003 0.447
Mg 2i 0.751 0.243 0.305
Mg 2i 0.737 0.495 0.052
Mg 2i 0.235 0.252 0.201
Au 2i 0.673 0.407 0.494
Au 2i 0.381 0.764 0.365
Au 2i 0.277 0.986 0.143
Au 2i 0.765 0.754 0.113
Br 2i 0.122 0.889 0.368
Br 2i 0.556 0.358 0.384
Br 2i 0.860 0.580 0.157
Br 2i 0.391 0.155 0.106
Br 2i 0.852 0.451 0.593
Br 2i 0.183 0.816 0.179
Br 2i 0.298 0.070 0.935
Br 2i 0.672 0.672 0.339
Br 2i 0.431 0.129 0.318
Br 2i 0.924 0.115 0.429
Br 2i 0.559 0.360 0.181
Br 2i 0.069 0.382 0.066
Br 2i 0.412 0.605 0.035
Br 2i 0.941 0.647 0.713
Br 2i 0.595 0.900 0.464
Br 2i 0.075 0.855 0.785
Rb has 7 to 9 Br at 3.29–3.96 Å; Mg has 6 Br at 2.60–2.85 Å; Au has 2 Br at 2.41–2.45 Å.
By those neighbours, the Rb polyhedra share corners, edges and faces with one another and form sheets; the Mg polyhedra share corners and edges with one another and form sheets; no two Au share an anion. All the bonds between cations and anions together form a three-dimensional network.

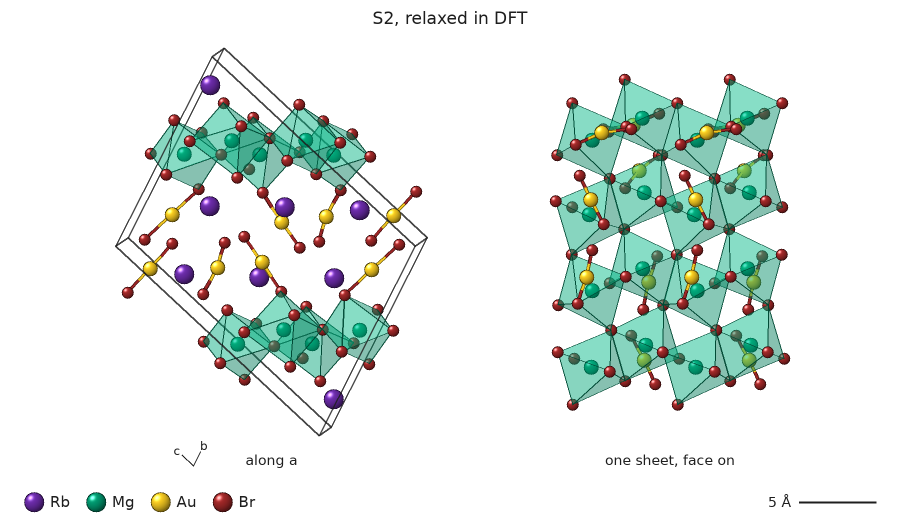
S2, relaxed in DFT, seen along a (left) and as one sheet, face on (right), with its conventional cell outlined. Polyhedra are drawn round Mg, and the bonds of Rb are left out.

Volume 29.73 Å³/atom. Energy +2.3 meV/atom above DFT's lowest, where the learned potential had +0.1 above its own lowest of these.
On the final k-mesh, 4×2×2, the largest force is 0.043 eV/Å.
The gap is 2.94 eV, and the smallest direct one 3.01 eV.
The valence top lies at k = (0.250, 0.000, 0.500) in the calculated cell's axes, and is, by the weights at the k-mesh's own edge, 53% Au d, 38% Br p and 8% Au s. Its inverse masses along x, y and z are 0.30, 0.21 and 0.23 per electron mass.
The conduction bottom lies at k = (0.000, 0.000, 0.000) in the calculated cell's axes, and is, by the weights at the k-mesh's own edge, 28% Br p, 27% Au d, 18% Br s, 14% Au s and 5% Mg s. Its inverse masses along x, y and z are 1.66, 1.98 and 1.60 per electron mass.
The relaxation and the bands in r²SCAN+rVV10 took 4947 s on 60 CPU cores (Intel(R) Xeon(R) Processor).
In our DFT code, on that code's own k-mesh, r²SCAN without rVV10 gives a gap of 2.99 eV and the hybrid with 29.0% exact exchange 4.99 eV. That share is 1/ε∞, with ε∞ = 3.45 from r²SCAN's linear response for S3, since this one's own ε∞ wasn't calculated. Adding the shift gives 4.94 eV.
The density of states per eV and atom, smeared by 0.1 eV, against the energy in eV from the valence top. An orbital's share counts only what lies in the atoms' spheres. Energies with no states are left out. Columns: total, Br p, Br d, Rb d, Au s, Au d.
-5.4: 0.08 0.03 0.00 0.00 0.00 0.02
-5.2: 0.66 0.23 0.00 0.00 0.03 0.17
-5.0: 0.53 0.18 0.00 0.00 0.02 0.14
-4.8: 0.15 0.05 0.00 0.00 0.01 0.04
-4.6: 0.22 0.09 0.00 0.00 0.00 0.01
-4.4: 0.48 0.19 0.00 0.00 0.00 0.03
-4.2: 0.28 0.11 0.00 0.00 0.00 0.02
-4.0: 0.37 0.15 0.00 0.00 0.00 0.04
-3.8: 0.69 0.25 0.00 0.00 0.00 0.14
-3.6: 1.22 0.41 0.00 0.00 0.00 0.33
-3.4: 1.24 0.41 0.00 0.00 0.00 0.35
-3.2: 0.99 0.38 0.00 0.00 0.00 0.20
-3.0: 1.00 0.41 0.00 0.00 0.00 0.16
-2.8: 1.13 0.45 0.00 0.00 0.01 0.21
-2.6: 1.25 0.50 0.00 0.00 0.01 0.26
-2.4: 1.30 0.52 0.00 0.00 0.01 0.29
-2.2: 1.42 0.59 0.00 0.00 0.01 0.33
-2.0: 1.91 0.66 0.00 0.00 0.01 0.66
-1.8: 1.95 0.69 0.00 0.00 0.01 0.69
-1.6: 1.38 0.58 0.00 0.00 0.01 0.38
-1.4: 1.24 0.57 0.00 0.00 0.01 0.27
-1.2: 1.15 0.50 0.00 0.00 0.02 0.27
-1.0: 0.62 0.25 0.00 0.00 0.01 0.17
-0.8: 0.99 0.38 0.00 0.00 0.01 0.35
-0.6: 0.99 0.38 0.00 0.00 0.01 0.33
-0.4: 0.57 0.21 0.00 0.00 0.01 0.19
-0.2: 0.25 0.08 0.00 0.00 0.01 0.09
0.0: 0.21 0.06 0.00 0.00 0.01 0.08
0.2: 0.01 0.00 0.00 0.00 0.00 0.01
3.0: 0.02 0.00 0.00 0.00 0.00 0.00
3.2: 0.09 0.02 0.00 0.00 0.01 0.01
3.4: 0.14 0.03 0.00 0.00 0.02 0.02
3.6: 0.20 0.04 0.01 0.00 0.02 0.03
3.8: 0.28 0.06 0.01 0.00 0.04 0.03
4.0: 0.40 0.08 0.01 0.00 0.06 0.04
4.2: 0.20 0.04 0.01 0.00 0.03 0.02
4.4: 0.09 0.02 0.00 0.00 0.01 0.01
4.6: 0.12 0.01 0.00 0.00 0.00 0.00
4.8: 0.38 0.03 0.02 0.01 0.01 0.00
5.0: 0.46 0.04 0.02 0.01 0.01 0.00
5.2: 0.47 0.04 0.02 0.01 0.00 0.00
5.4: 0.56 0.05 0.03 0.01 0.00 0.00
5.6: 0.50 0.05 0.02 0.01 0.00 0.00
5.8: 0.32 0.03 0.01 0.01 0.00 0.00
6.0: 0.37 0.03 0.02 0.01 0.00 0.00
6.2: 0.44 0.03 0.02 0.02 0.00 0.00
6.4: 0.54 0.03 0.03 0.03 0.00 0.00
6.6: 0.70 0.04 0.04 0.04 0.00 0.00
6.8: 0.67 0.04 0.04 0.05 0.00 0.01
7.0: 0.69 0.04 0.04 0.05 0.00 0.01
7.2: 0.73 0.04 0.05 0.06 0.00 0.01
7.4: 0.73 0.05 0.05 0.06 0.00 0.01
7.6: 0.79 0.05 0.06 0.07 0.00 0.01
7.8: 0.81 0.05 0.06 0.08 0.00 0.01

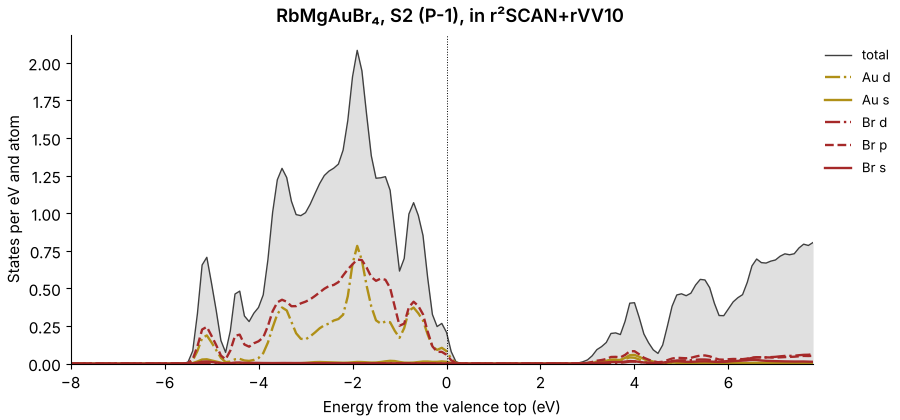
Density of states of S2, smeared by 0.1 eV. The gap on the k-mesh is 2.94 eV. The valence top has most weight on Au d, and the conduction bottom on Br p. No bands along a path were calculated for this cell of 56 atoms.

S244, an ordered state, has 28 atoms in the cell that was calculated.
Relaxed:
P21/c; a 8.911, b 13.487, c 7.284, α 90.0, β 90.1, γ 90.0
Rb 4e 0.093 0.148 0.245
Mg 4e 0.594 0.205 0.747
Au 4e 0.669 0.531 0.751
Br 4e 0.208 0.752 0.505
Br 4e 0.604 0.750 0.003
Br 4e 0.930 0.922 0.252
Br 4e 0.397 0.514 0.750
Rb has 9 Br at 3.38–3.79 Å; Mg has 5 Br at 2.57–2.61 Å; Au has 2 Br at 2.41–2.44 Å.
By those neighbours, the Rb polyhedra share corners, edges and faces with one another and form sheets; the Mg polyhedra share edges with one another and form chains; no two Au share an anion. All the bonds between cations and anions together form a three-dimensional network.
Volume 31.27 Å³/atom. Energy +18.8 meV/atom above DFT's lowest, where the learned potential had +13.5 above its own lowest of these.
On the final k-mesh, 3×3×2, the largest force is 0.012 eV/Å.
The gap is 3.34 eV, and the smallest direct one 3.58 eV.
The valence top lies at A, and is, by the weights at the k-mesh's own edge, 51% Au d, 42% Br p and 6% Au s, 2-fold degenerate or nearly so. Its inverse masses along x, y and z, as a mean over those bands, are 0.05, 0.17 and 1.06 per electron mass.
The conduction bottom lies at Γ, and is, by the weights at the k-mesh's own edge, 26% Au d, 23% Br p, 22% Br s, 17% Au s and 5% Rb s. Its inverse masses along x, y and z are 3.72, 1.68 and 1.53 per electron mass.
The relaxation and the bands in r²SCAN+rVV10 took 2950 s on 60 CPU cores (Intel(R) Xeon(R) Processor).
In our DFT code, on that code's own k-mesh, r²SCAN without rVV10 gives a gap of 3.43 eV and the hybrid with 29.0% exact exchange 5.50 eV. That share is 1/ε∞, with ε∞ = 3.45 from r²SCAN's linear response for S3, since this one's own ε∞ wasn't calculated. Adding the shift gives 5.41 eV.

S3, an ordered state, has 28 atoms in the cell that was calculated.
Its relaxation, from the learned potential's structure, with the volume in Å³/atom, the pressure in GPa, the largest force in eV/Å and the energy in meV/atom above the last step's:
29.599 +0.56 0.248 +1.22
30.194 +0.16 0.245 +1.25
29.870 +0.02 0.018 0.00
Relaxed:
P1; a 6.750, b 9.813, c 13.127, α 105.7, β 91.7, γ 90.4
Rb 0.311 0.618 0.299
Rb 0.730 0.424 0.710
Rb 0.916 0.943 0.701
Rb 0.561 0.066 0.305
Mg 0.878 0.703 0.067
Mg 0.377 0.314 0.966
Mg 0.352 0.807 0.955
Mg 0.863 0.198 0.051
Au 0.362 0.111 0.642
Au 0.199 0.273 0.503
Au 0.961 0.402 0.371
Au 0.235 0.664 0.625
Br 0.775 0.728 0.255
Br 0.229 0.314 0.773
Br 0.498 0.758 0.758
Br 0.024 0.186 0.234
Br 0.936 0.626 0.510
Br 0.484 0.408 0.472
Br 0.903 0.136 0.519
Br 0.481 0.904 0.514
Br 0.056 0.439 0.059
Br 0.545 0.570 0.970
Br 0.186 0.065 0.947
Br 0.692 0.937 0.039
Br 0.023 0.680 0.874
Br 0.549 0.318 0.147
Br 0.214 0.837 0.141
Br 0.690 0.193 0.871
Rb has 6 to 9 Br at 3.26–3.98 Å (uncounted ones from 3.92); Mg has 6 Br at 2.54–2.83 Å; Au has 2 Br at 2.41–2.45 Å.
By those neighbours, the Rb polyhedra share corners, edges and faces with one another and form sheets; the Mg polyhedra share corners and edges with one another and form sheets; the Au polyhedra share corners with one another and form isolated groups. All the bonds between cations and anions together form a three-dimensional network.

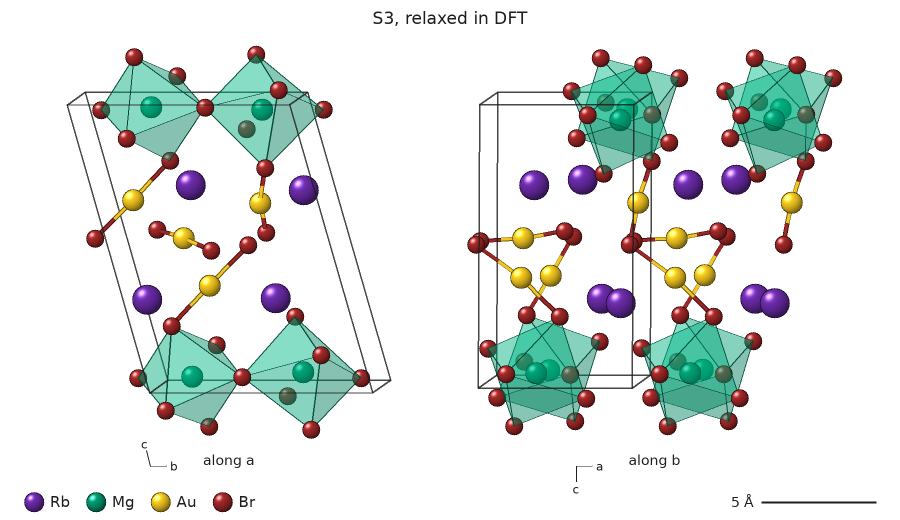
S3, relaxed in DFT, seen along a (left) and along b (right), with its conventional cell outlined. Polyhedra are drawn round Mg, and the bonds of Rb are left out.

Volume 29.87 Å³/atom. Energy 0.0 meV/atom above DFT's lowest, where the learned potential had +0.6 above its own lowest of these.
On the final k-mesh, 4×3×2, the largest force is 0.020 eV/Å.
The gap is 2.46 eV, and the smallest direct one 2.65 eV.
The valence top lies at Y, and is, by the weights at the k-mesh's own edge, 66% Au d, 24% Br p and 8% Au s. Its inverse masses along x, y and z are 0.48, 0.26 and 0.25 per electron mass.
The conduction bottom lies at Γ, and is, by the weights at the k-mesh's own edge, 28% Br p, 28% Au d, 18% Au s, 16% Br s and 4% Rb s. Its inverse masses along x, y and z are 1.72, 1.62 and 1.51 per electron mass.
The relaxation and the bands in r²SCAN+rVV10 took 1082 s on 60 CPU cores (Intel(R) Xeon(R) Processor).
In our DFT code, on that code's own k-mesh, r²SCAN without rVV10 gives a gap of 2.53 eV and the hybrid with 29.0% exact exchange 4.54 eV. That share is 1/ε∞, with ε∞ = 3.45 from r²SCAN's linear response for this state. Adding the shift gives 4.47 eV.
The bands nearest the valence top, in eV from it:
Γ: -1.16 -1.10 -1.06 -1.03 -1.00 -0.89 -0.73 -0.19 2.46 3.21 3.63 3.85 4.48 4.49 4.62 5.01
X: -1.16 -1.12 -1.06 -1.04 -0.95 -0.91 -0.80 -0.15 2.79 3.27 3.42 4.03 4.34 4.60 4.74 4.99
Y: -1.11 -1.08 -1.06 -0.96 -0.95 -0.77 -0.69 0.00 2.98 3.33 3.46 3.61 4.46 4.66 4.91 5.08
Z: -1.15 -1.08 -1.07 -1.03 -0.96 -0.92 -0.73 -0.20 2.63 3.18 3.52 3.96 4.20 4.66 4.82 5.16
R_2: -1.17 -1.09 -1.09 -1.02 -0.96 -0.85 -0.66 -0.06 3.09 3.35 3.50 3.71 4.50 4.68 4.79 5.04
T_2: -1.14 -1.09 -1.07 -0.98 -0.95 -0.79 -0.70 -0.03 2.97 3.38 3.47 3.65 4.59 4.66 4.88 4.99
U_2: -1.18 -1.11 -1.09 -1.00 -0.96 -0.87 -0.82 -0.16 2.75 3.23 3.52 4.00 4.34 4.58 4.86 5.08
V_2: -1.19 -1.08 -1.06 -1.04 -0.94 -0.89 -0.65 -0.04 3.08 3.40 3.49 3.69 4.47 4.75 4.79 5.07
0.2 of the way from Γ to X: -1.15 -1.11 -1.06 -1.05 -0.98 -0.90 -0.74 -0.19 2.49 3.22 3.61 3.87 4.46 4.50 4.64 5.00
0.4 of the way from Γ to X: -1.15 -1.13 -1.07 -1.05 -0.97 -0.90 -0.76 -0.18 2.57 3.23 3.56 3.92 4.43 4.53 4.67 4.99
0.6 of the way from Γ to X: -1.15 -1.13 -1.07 -1.05 -0.97 -0.89 -0.78 -0.16 2.67 3.25 3.50 3.97 4.39 4.58 4.68 4.97
0.8 of the way from Γ to X: -1.16 -1.12 -1.06 -1.04 -0.96 -0.90 -0.80 -0.15 2.75 3.26 3.44 4.01 4.36 4.60 4.72 4.96
0.2 of the way from Y to Γ: -1.12 -1.10 -1.06 -0.96 -0.94 -0.78 -0.71 -0.02 2.94 3.35 3.43 3.66 4.49 4.63 4.92 5.00
0.4 of the way from Y to Γ: -1.13 -1.11 -1.07 -0.98 -0.94 -0.83 -0.73 -0.06 2.82 3.35 3.43 3.77 4.51 4.59 4.83 4.96
0.6 of the way from Y to Γ: -1.13 -1.11 -1.07 -1.01 -0.96 -0.88 -0.73 -0.12 2.66 3.28 3.52 3.86 4.48 4.58 4.69 4.99
0.8 of the way from Y to Γ: -1.14 -1.10 -1.05 -1.03 -1.00 -0.89 -0.73 -0.17 2.52 3.23 3.60 3.87 4.47 4.51 4.65 5.00
0.2 of the way from Γ to Z: -1.16 -1.10 -1.05 -1.03 -1.00 -0.89 -0.73 -0.19 2.48 3.21 3.62 3.86 4.43 4.54 4.64 5.02
0.4 of the way from Γ to Z: -1.18 -1.09 -1.05 -1.03 -0.99 -0.90 -0.73 -0.20 2.52 3.21 3.59 3.89 4.36 4.59 4.68 5.03
0.6 of the way from Γ to Z: -1.17 -1.09 -1.05 -1.04 -0.98 -0.91 -0.73 -0.20 2.57 3.20 3.56 3.92 4.28 4.63 4.74 5.07
0.8 of the way from Γ to Z: -1.16 -1.08 -1.06 -1.04 -0.97 -0.92 -0.73 -0.20 2.61 3.19 3.53 3.95 4.22 4.65 4.80 5.12
0.2 of the way from R_2 to Γ: -1.16 -1.09 -1.07 -1.01 -0.97 -0.85 -0.68 -0.07 3.02 3.35 3.47 3.75 4.48 4.68 4.80 5.01
0.4 of the way from R_2 to Γ: -1.15 -1.10 -1.05 -0.99 -0.96 -0.86 -0.73 -0.10 2.91 3.32 3.42 3.85 4.46 4.68 4.80 4.96
0.6 of the way from R_2 to Γ: -1.15 -1.10 -1.06 -1.02 -0.95 -0.88 -0.77 -0.13 2.75 3.25 3.48 3.92 4.43 4.65 4.71 4.99
0.8 of the way from R_2 to Γ: -1.15 -1.10 -1.06 -1.03 -0.98 -0.89 -0.75 -0.17 2.55 3.23 3.58 3.90 4.43 4.56 4.65 5.00
0.2 of the way from Γ to T_2: -1.15 -1.10 -1.05 -1.04 -1.00 -0.89 -0.73 -0.17 2.52 3.23 3.61 3.88 4.44 4.53 4.64 5.00
0.4 of the way from Γ to T_2: -1.15 -1.10 -1.08 -1.01 -0.97 -0.87 -0.73 -0.12 2.68 3.26 3.55 3.88 4.45 4.60 4.68 4.95
0.6 of the way from Γ to T_2: -1.14 -1.12 -1.09 -0.98 -0.95 -0.82 -0.74 -0.07 2.84 3.34 3.47 3.80 4.53 4.66 4.74 4.90
0.8 of the way from Γ to T_2: -1.14 -1.10 -1.08 -0.98 -0.95 -0.79 -0.72 -0.04 2.94 3.40 3.44 3.69 4.58 4.67 4.83 4.92
0.2 of the way from U_2 to Γ: -1.18 -1.11 -1.09 -1.01 -0.96 -0.87 -0.81 -0.16 2.72 3.23 3.53 3.98 4.33 4.59 4.82 5.09
0.4 of the way from U_2 to Γ: -1.17 -1.13 -1.08 -1.04 -0.96 -0.88 -0.78 -0.17 2.64 3.23 3.56 3.94 4.34 4.60 4.75 5.09
0.6 of the way from U_2 to Γ: -1.16 -1.11 -1.07 -1.05 -0.97 -0.89 -0.76 -0.18 2.56 3.23 3.60 3.90 4.37 4.60 4.68 5.05
0.8 of the way from U_2 to Γ: -1.16 -1.10 -1.06 -1.05 -0.99 -0.89 -0.74 -0.19 2.49 3.22 3.62 3.86 4.42 4.56 4.64 5.02
0.2 of the way from Γ to V_2: -1.15 -1.10 -1.07 -1.04 -1.00 -0.89 -0.72 -0.17 2.53 3.24 3.61 3.87 4.46 4.51 4.66 4.99
0.4 of the way from Γ to V_2: -1.17 -1.11 -1.07 -1.02 -0.98 -0.89 -0.71 -0.11 2.68 3.31 3.54 3.86 4.45 4.61 4.72 4.91
0.6 of the way from Γ to V_2: -1.17 -1.11 -1.05 -1.02 -0.95 -0.88 -0.70 -0.06 2.85 3.40 3.48 3.79 4.45 4.69 4.82 4.92
0.8 of the way from Γ to V_2: -1.18 -1.10 -1.05 -1.04 -0.94 -0.88 -0.67 -0.04 3.00 3.41 3.48 3.71 4.46 4.72 4.81 5.06
The density of states per eV and atom, smeared by 0.1 eV, against the energy in eV from the valence top. An orbital's share counts only what lies in the atoms' spheres. Energies with no states are left out. Columns: total, Br p, Br d, Rb d, Au s, Au d.
-6.4: 0.01 0.00 0.00 0.00 0.00 0.00
-6.2: 0.24 0.08 0.00 0.00 0.01 0.07
-6.0: 0.10 0.04 0.00 0.00 0.01 0.03
-5.6: 0.07 0.03 0.00 0.00 0.00 0.02
-5.4: 0.54 0.19 0.00 0.00 0.02 0.14
-5.2: 0.37 0.12 0.00 0.00 0.02 0.11
-5.0: 0.10 0.03 0.00 0.00 0.00 0.03
-4.8: 0.31 0.12 0.00 0.00 0.00 0.02
-4.6: 0.42 0.16 0.00 0.00 0.00 0.03
-4.4: 0.41 0.15 0.00 0.00 0.00 0.08
-4.2: 0.76 0.25 0.00 0.00 0.00 0.20
-4.0: 1.04 0.32 0.00 0.00 0.01 0.31
-3.8: 1.14 0.34 0.00 0.00 0.01 0.35
-3.6: 1.00 0.34 0.00 0.00 0.01 0.26
-3.4: 0.97 0.39 0.00 0.00 0.00 0.17
-3.2: 0.94 0.39 0.00 0.00 0.00 0.15
-3.0: 1.00 0.41 0.00 0.00 0.00 0.18
-2.8: 1.11 0.42 0.00 0.00 0.01 0.25
-2.6: 1.37 0.44 0.00 0.00 0.01 0.47
-2.4: 1.53 0.45 0.00 0.00 0.01 0.62
-2.2: 1.58 0.54 0.00 0.00 0.01 0.55
-2.0: 1.79 0.68 0.00 0.00 0.01 0.57
-1.8: 1.43 0.66 0.00 0.00 0.01 0.30
-1.6: 1.30 0.65 0.00 0.00 0.01 0.21
-1.4: 1.20 0.58 0.00 0.00 0.01 0.22
-1.2: 1.28 0.60 0.00 0.00 0.01 0.27
-1.0: 1.20 0.57 0.00 0.00 0.01 0.24
-0.8: 0.56 0.25 0.00 0.00 0.01 0.14
-0.6: 0.14 0.06 0.00 0.00 0.00 0.04
-0.4: 0.01 0.00 0.00 0.00 0.00 0.00
-0.2: 0.17 0.03 0.00 0.00 0.01 0.09
0.0: 0.17 0.03 0.00 0.00 0.01 0.09
0.2: 0.01 0.00 0.00 0.00 0.00 0.00
2.4: 0.01 0.00 0.00 0.00 0.00 0.00
2.6: 0.06 0.01 0.00 0.00 0.01 0.01
2.8: 0.16 0.03 0.00 0.00 0.02 0.02
3.0: 0.11 0.02 0.00 0.00 0.02 0.01
3.2: 0.18 0.04 0.01 0.00 0.02 0.02
3.4: 0.39 0.09 0.01 0.00 0.06 0.05
3.6: 0.21 0.05 0.01 0.00 0.03 0.02
3.8: 0.17 0.03 0.01 0.00 0.02 0.01
4.0: 0.12 0.02 0.00 0.00 0.02 0.01
4.2: 0.04 0.00 0.00 0.00 0.00 0.00
4.4: 0.24 0.02 0.01 0.01 0.00 0.00
4.6: 0.38 0.03 0.02 0.01 0.01 0.00
4.8: 0.40 0.03 0.02 0.01 0.00 0.00
5.0: 0.37 0.03 0.02 0.01 0.00 0.00
5.2: 0.42 0.04 0.02 0.01 0.00 0.00
5.4: 0.43 0.04 0.02 0.01 0.00 0.00
5.6: 0.45 0.04 0.02 0.01 0.00 0.00
5.8: 0.51 0.04 0.02 0.02 0.00 0.01
6.0: 0.46 0.03 0.02 0.02 0.00 0.00
6.2: 0.48 0.03 0.03 0.03 0.00 0.00
6.4: 0.64 0.04 0.04 0.04 0.00 0.01
6.6: 0.74 0.04 0.05 0.06 0.00 0.01
6.8: 0.70 0.04 0.05 0.06 0.01 0.01
7.0: 0.70 0.04 0.05 0.06 0.00 0.01
7.2: 0.79 0.04 0.05 0.07 0.01 0.01
7.4: 0.77 0.05 0.06 0.08 0.00 0.01
7.6: 0.85 0.05 0.06 0.09 0.01 0.01
7.8: 0.92 0.06 0.07 0.11 0.01 0.01
8.0: 0.97 0.06 0.08 0.12 0.01 0.01
8.2: 0.95 0.06 0.07 0.13 0.01 0.01
8.4: 0.99 0.07 0.08 0.15 0.01 0.01
8.6: 0.99 0.07 0.08 0.16 0.01 0.01
8.8: 0.97 0.07 0.08 0.15 0.01 0.01
9.0: 0.98 0.07 0.08 0.14 0.01 0.01
9.2: 0.98 0.08 0.09 0.14 0.00 0.01
9.4: 1.00 0.08 0.09 0.12 0.01 0.01
9.6: 0.97 0.08 0.09 0.12 0.01 0.01
9.8: 0.90 0.08 0.09 0.11 0.00 0.01

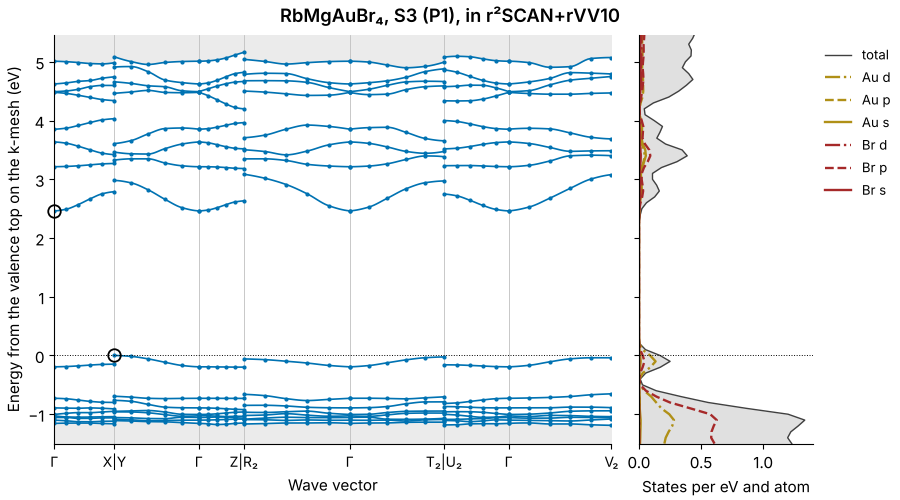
Bands and density of states of S3, in its cell of 28 atoms. The gap is 2.46 eV and indirect. The valence top lies at Y with most weight on Au d, and the conduction bottom at Γ with most on Br p. Dots are calculated levels and lines join them in order of energy; only 16 bands round the valence top were kept, and any others lie in the grey areas. Rings mark the band edges.

S4, an ordered state, has 56 atoms in the cell that was calculated.
Its relaxation, from the learned potential's structure, with the volume in Å³/atom, the pressure in GPa, the largest force in eV/Å and the energy in meV/atom above the last step's:
29.697 +0.56 0.249 +1.20
30.295 +0.17 0.246 +1.22
29.971 +0.07 0.022 0.00
30.058 -0.03 0.005 0.00
Relaxed:
P-1; a 9.844, b 13.148, c 13.534, α 87.6, β 90.0, γ 74.1
Rb 2i 0.178 0.297 0.373
Rb 2i 0.332 0.699 0.197
Rb 2i 0.863 0.694 0.063
Rb 2i 0.690 0.291 0.280
Mg 2i 0.053 0.053 0.120
Mg 2i 0.449 0.951 0.371
Mg 2i 0.951 0.943 0.385
Mg 2i 0.565 0.035 0.127
Au 2i 0.649 0.635 0.409
Au 1h 0.500 0.500 0.500
Au 2i 0.359 0.364 0.109
Au 2i 0.097 0.620 0.462
Au 1e 0.500 0.500 0.000
Br 2i 0.020 0.241 0.174
Br 2i 0.438 0.770 0.455
Br 2i 0.995 0.741 0.323
Br 2i 0.143 0.494 0.151
Br 2i 0.382 0.475 0.348
Br 2i 0.650 0.523 0.137
Br 2i 0.854 0.484 0.381
Br 2i 0.310 0.059 0.529
Br 2i 0.190 0.956 0.289
Br 2i 0.823 0.024 0.216
Br 2i 0.075 0.866 0.551
Br 2i 0.450 0.129 0.284
Br 2i 0.578 0.851 0.216
Br 2i 0.435 0.772 0.947
Br 2i 0.316 0.051 0.036
Br 2i 0.080 0.867 0.048
Rb has 7 to 9 Br at 3.24–3.94 Å; Mg has 6 Br at 2.53–2.83 Å; Au has 2 Br at 2.42–2.46 Å.
By those neighbours, the Rb polyhedra share corners, edges and faces with one another and form sheets; the Mg polyhedra share corners and edges with one another and form sheets; the Au polyhedra share corners with one another and form isolated groups. All the bonds between cations and anions together form a three-dimensional network.

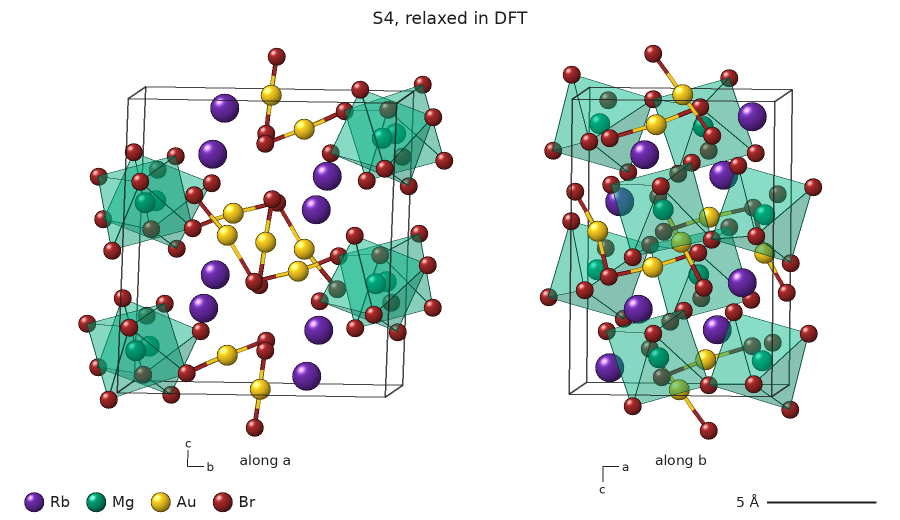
S4, relaxed in DFT, seen along a (left) and along b (right), with its conventional cell outlined. Polyhedra are drawn round Mg, and the bonds of Rb are left out.

Volume 30.06 Å³/atom. Energy +1.7 meV/atom above DFT's lowest, where the learned potential had +2.1 above its own lowest of these.
On the final k-mesh, 3×2×2, the largest force is 0.016 eV/Å.
The gap is 2.37 eV, and direct.
The valence top lies at k = (0.000, 0.000, 0.000) in the calculated cell's axes, and is, by the weights at the k-mesh's own edge, 67% Au d, 23% Br p and 8% Au s. Its inverse masses along x, y and z are 0.29, 0.20 and 0.33 per electron mass.
The conduction bottom lies at k = (0.000, 0.000, 0.000) in the calculated cell's axes, and is, by the weights at the k-mesh's own edge, 27% Br p, 27% Au d, 18% Au s, 17% Br s and 4% Rb s. Its inverse masses along x, y and z are 1.51, 1.54 and 1.71 per electron mass.
The relaxation and the bands in r²SCAN+rVV10 took 22281 s on 60 CPU cores (Intel(R) Xeon(R) Processor).
In our DFT code, on that code's own k-mesh, r²SCAN without rVV10 gives a gap of 2.40 eV and the hybrid with 29.0% exact exchange 4.39 eV. That share is 1/ε∞, with ε∞ = 3.45 from r²SCAN's linear response for S3, since this one's own ε∞ wasn't calculated. Adding the shift gives 4.36 eV.
The density of states per eV and atom, smeared by 0.1 eV, against the energy in eV from the valence top. An orbital's share counts only what lies in the atoms' spheres. Energies with no states are left out. Columns: total, Br p, Br d, Rb d, Au s, Au d.
-6.4: 0.07 0.02 0.00 0.00 0.00 0.02
-6.2: 0.27 0.09 0.00 0.00 0.01 0.08
-6.0: 0.02 0.01 0.00 0.00 0.00 0.01
-5.8: 0.01 0.00 0.00 0.00 0.00 0.00
-5.6: 0.26 0.09 0.00 0.00 0.01 0.06
-5.4: 0.47 0.16 0.00 0.00 0.02 0.12
-5.2: 0.17 0.06 0.00 0.00 0.01 0.05
-5.0: 0.24 0.08 0.00 0.00 0.01 0.06
-4.8: 0.42 0.16 0.00 0.00 0.00 0.05
-4.6: 0.46 0.17 0.00 0.00 0.00 0.07
-4.4: 0.57 0.18 0.00 0.00 0.00 0.15
-4.2: 0.81 0.26 0.00 0.00 0.00 0.21
-4.0: 0.93 0.30 0.00 0.00 0.00 0.25
-3.8: 1.04 0.34 0.00 0.00 0.01 0.28
-3.6: 0.96 0.33 0.00 0.00 0.00 0.24
-3.4: 1.02 0.37 0.00 0.00 0.00 0.23
-3.2: 1.07 0.42 0.00 0.00 0.01 0.21
-3.0: 0.96 0.37 0.00 0.00 0.01 0.20
-2.8: 1.22 0.42 0.00 0.00 0.01 0.36
-2.6: 1.46 0.46 0.00 0.00 0.01 0.53
-2.4: 1.47 0.48 0.00 0.00 0.01 0.54
-2.2: 1.59 0.59 0.00 0.00 0.01 0.50
-2.0: 1.78 0.72 0.00 0.00 0.01 0.51
-1.8: 1.47 0.69 0.00 0.00 0.01 0.30
-1.6: 1.36 0.67 0.00 0.00 0.01 0.23
-1.4: 1.17 0.58 0.00 0.00 0.01 0.19
-1.2: 1.19 0.57 0.00 0.00 0.01 0.23
-1.0: 0.99 0.46 0.00 0.00 0.01 0.23
-0.8: 0.43 0.19 0.00 0.00 0.00 0.12
-0.6: 0.05 0.02 0.00 0.00 0.00 0.01
-0.4: 0.01 0.00 0.00 0.00 0.00 0.01
-0.2: 0.18 0.03 0.00 0.00 0.01 0.10
0.0: 0.16 0.03 0.00 0.00 0.01 0.09
0.2: 0.01 0.00 0.00 0.00 0.00 0.00
2.4: 0.03 0.00 0.00 0.00 0.00 0.00
2.6: 0.14 0.03 0.00 0.00 0.02 0.02
2.8: 0.16 0.03 0.00 0.00 0.02 0.02
3.0: 0.08 0.02 0.00 0.00 0.01 0.01
3.2: 0.29 0.07 0.01 0.00 0.04 0.03
3.4: 0.33 0.08 0.01 0.00 0.05 0.04
3.6: 0.15 0.03 0.00 0.00 0.02 0.02
3.8: 0.13 0.03 0.00 0.00 0.02 0.01
4.0: 0.13 0.02 0.00 0.00 0.02 0.01
4.2: 0.14 0.01 0.00 0.00 0.00 0.00
4.4: 0.30 0.02 0.01 0.01 0.00 0.00
4.6: 0.41 0.03 0.02 0.01 0.00 0.00
4.8: 0.42 0.03 0.02 0.01 0.00 0.00
5.0: 0.33 0.03 0.02 0.01 0.00 0.00
5.2: 0.42 0.04 0.02 0.01 0.00 0.00
5.4: 0.51 0.05 0.03 0.01 0.00 0.00
5.6: 0.45 0.04 0.02 0.01 0.00 0.00
5.8: 0.40 0.03 0.02 0.01 0.00 0.00
6.0: 0.46 0.03 0.02 0.02 0.00 0.00
6.2: 0.53 0.03 0.03 0.03 0.00 0.00
6.4: 0.69 0.04 0.04 0.04 0.00 0.01
6.6: 0.71 0.04 0.04 0.05 0.00 0.01
6.8: 0.74 0.04 0.05 0.06 0.00 0.01
7.0: 0.78 0.05 0.05 0.07 0.00 0.01
7.2: 0.71 0.04 0.05 0.07 0.00 0.01
7.4: 0.78 0.05 0.06 0.08 0.00 0.01
7.6: 0.83 0.05 0.06 0.09 0.01 0.01

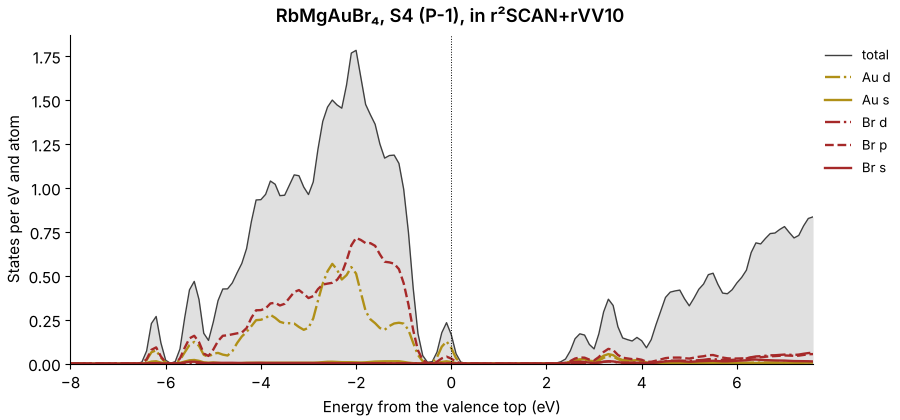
Density of states of S4, smeared by 0.1 eV. The gap on the k-mesh is 2.37 eV. The valence top has most weight on Au d, and the conduction bottom on Br p. No bands along a path were calculated for this cell of 56 atoms.

S5, an ordered state, has 56 atoms in the cell that was calculated.
Its relaxation, from the learned potential's structure, with the volume in Å³/atom, the pressure in GPa, the largest force in eV/Å and the energy in meV/atom above the last step's:
29.676 +0.55 0.251 +1.30
30.273 +0.15 0.251 +1.41
29.928 0.00 0.060 +0.03
29.938 +0.02 0.034 0.00
Relaxed:
P1; a 6.836, b 14.048, c 18.218, α 73.5, β 88.9, γ 88.1
Rb 0.180 0.459 0.247
Rb 0.582 0.811 0.488
Rb 0.832 0.077 0.223
Rb 0.388 0.714 0.992
Rb 0.225 0.947 0.746
Rb 0.663 0.326 0.981
Rb 0.889 0.596 0.714
Rb 0.411 0.196 0.514
Mg 0.788 0.023 0.937
Mg 0.276 0.266 0.795
Mg 0.263 0.516 0.546
Mg 0.756 0.275 0.693
Mg 0.786 0.509 0.440
Mg 0.291 0.752 0.287
Mg 0.264 0.014 0.044
Mg 0.773 0.769 0.185
Au 0.206 0.426 0.979
Au 0.894 0.787 0.853
Au 0.948 0.012 0.487
Au 0.779 0.006 0.635
Au 0.196 0.015 0.357
Au 0.908 0.269 0.353
Au 0.840 0.612 0.991
Au 0.148 0.255 0.125
Br 0.637 0.910 0.860
Br 0.079 0.379 0.872
Br 0.246 0.955 0.560
Br 0.909 0.174 0.598
Br 0.384 0.469 0.079
Br 0.379 0.620 0.628
Br 0.663 0.064 0.405
Br 0.182 0.695 0.827
Br 0.954 0.149 0.810
Br 0.449 0.135 0.922
Br 0.082 0.380 0.672
Br 0.592 0.399 0.563
Br 0.928 0.618 0.517
Br 0.466 0.660 0.197
Br 0.116 0.920 0.955
Br 0.599 0.861 0.277
Br 0.644 0.388 0.358
Br 0.128 0.840 0.386
Br 0.404 0.127 0.127
Br 0.964 0.660 0.100
Br 0.662 0.838 0.672
Br 0.856 0.344 0.151
Br 0.667 0.569 0.891
Br 0.226 0.196 0.328
Br 0.959 0.644 0.304
Br 0.453 0.616 0.413
Br 0.096 0.881 0.171
Br 0.602 0.904 0.063
Br 0.936 0.119 0.026
Br 0.448 0.164 0.711
Br 0.115 0.408 0.459
Br 0.584 0.374 0.778
Rb has 7 to 9 Br at 3.30–4.12 Å (uncounted ones from 4.13); Mg has 6 Br at 2.52–2.91 Å; Au has 2 Br at 2.41–2.46 Å.
By those neighbours, the Rb polyhedra share corners, edges and faces with one another and form sheets; the Mg polyhedra share corners and edges with one another and form sheets; the Au polyhedra share corners with one another and form isolated groups. All the bonds between cations and anions together form a three-dimensional network.

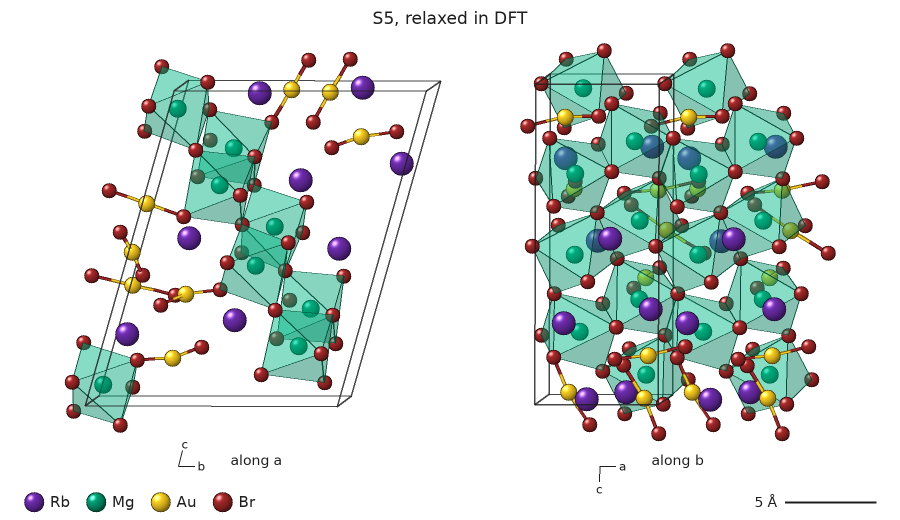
S5, relaxed in DFT, seen along a (left) and along b (right), with its conventional cell outlined. Polyhedra are drawn round Mg, and the bonds of Rb are left out.

Volume 29.94 Å³/atom. Energy +2.8 meV/atom above DFT's lowest, where the learned potential had +2.2 above its own lowest of these.
On the final k-mesh, 4×2×2, the largest force is 0.039 eV/Å.
The gap is 2.49 eV, and the smallest direct one 2.63 eV.
The valence top lies at k = (0.500, 0.000, 0.000) in the calculated cell's axes, and is, by the weights at the k-mesh's own edge, 66% Au d, 24% Br p and 8% Au s. Its inverse masses along x, y and z are 0.42, 0.01 and 0.02 per electron mass.
The conduction bottom lies at k = (0.000, 0.000, 0.000) in the calculated cell's axes, and is, by the weights at the k-mesh's own edge, 29% Br p, 26% Au d, 18% Au s, 16% Br s and 3% Rb s. Its inverse masses along x, y and z are 1.57, 1.62 and 0.92 per electron mass.
The relaxation and the bands in r²SCAN+rVV10 took 5755 s on 60 CPU cores (Intel(R) Xeon(R) Processor).
In our DFT code, on that code's own k-mesh, r²SCAN without rVV10 gives a gap of 2.55 eV and the hybrid with 29.0% exact exchange 4.56 eV. That share is 1/ε∞, with ε∞ = 3.45 from r²SCAN's linear response for S3, since this one's own ε∞ wasn't calculated. Adding the shift gives 4.49 eV.
The density of states per eV and atom, smeared by 0.1 eV, against the energy in eV from the valence top. An orbital's share counts only what lies in the atoms' spheres. Energies with no states are left out. Columns: total, Br p, Br d, Rb d, Au d.
-6.4: 0.01 0.00 0.00 0.00 0.00
-6.2: 0.14 0.05 0.00 0.00 0.04
-6.0: 0.03 0.01 0.00 0.00 0.01
-5.6: 0.09 0.03 0.00 0.00 0.02
-5.4: 0.51 0.18 0.00 0.00 0.13
-5.2: 0.50 0.17 0.00 0.00 0.13
-5.0: 0.16 0.06 0.00 0.00 0.04
-4.8: 0.29 0.11 0.00 0.00 0.02
-4.6: 0.40 0.16 0.00 0.00 0.04
-4.4: 0.38 0.14 0.00 0.00 0.06
-4.2: 0.59 0.21 0.00 0.00 0.12
-4.0: 0.91 0.29 0.00 0.00 0.26
-3.8: 1.14 0.35 0.00 0.00 0.34
-3.6: 1.07 0.36 0.00 0.00 0.29
-3.4: 1.00 0.38 0.00 0.00 0.21
-3.2: 1.01 0.40 0.00 0.00 0.18
-3.0: 1.10 0.42 0.00 0.00 0.23
-2.8: 1.23 0.45 0.00 0.00 0.31
-2.6: 1.40 0.48 0.00 0.00 0.43
-2.4: 1.49 0.54 0.00 0.00 0.46
-2.2: 1.61 0.61 0.00 0.00 0.48
-2.0: 1.67 0.64 0.00 0.00 0.52
-1.8: 1.42 0.62 0.00 0.00 0.35
-1.6: 1.32 0.62 0.00 0.00 0.26
-1.4: 1.16 0.54 0.00 0.00 0.24
-1.2: 0.89 0.39 0.00 0.00 0.23
-1.0: 1.01 0.43 0.00 0.00 0.29
-0.8: 0.90 0.39 0.00 0.00 0.24
-0.6: 0.41 0.16 0.00 0.00 0.13
-0.4: 0.13 0.04 0.00 0.00 0.05
-0.2: 0.18 0.04 0.00 0.00 0.08
0.0: 0.11 0.02 0.00 0.00 0.06
0.2: 0.01 0.00 0.00 0.00 0.00
2.4: 0.01 0.00 0.00 0.00 0.00
2.6: 0.05 0.01 0.00 0.00 0.01
2.8: 0.09 0.02 0.00 0.00 0.01
3.0: 0.12 0.03 0.00 0.00 0.02
3.2: 0.22 0.05 0.01 0.00 0.03
3.4: 0.32 0.08 0.01 0.00 0.04
3.6: 0.17 0.04 0.01 0.00 0.02
3.8: 0.21 0.04 0.01 0.00 0.02
4.0: 0.18 0.03 0.01 0.00 0.01
4.2: 0.09 0.01 0.00 0.00 0.00
4.4: 0.24 0.02 0.01 0.00 0.00
4.6: 0.42 0.04 0.02 0.01 0.01
4.8: 0.34 0.03 0.02 0.01 0.00
5.0: 0.36 0.03 0.02 0.01 0.00
5.2: 0.45 0.04 0.02 0.01 0.00
5.4: 0.50 0.05 0.02 0.01 0.00
5.6: 0.40 0.04 0.02 0.01 0.00
5.8: 0.40 0.03 0.02 0.02 0.00
6.0: 0.46 0.03 0.02 0.02 0.00
6.2: 0.54 0.03 0.03 0.03 0.00
6.4: 0.63 0.04 0.04 0.04 0.01
6.6: 0.70 0.04 0.04 0.05 0.01
6.8: 0.72 0.04 0.05 0.06 0.01
7.0: 0.76 0.04 0.05 0.06 0.01
7.2: 0.76 0.05 0.05 0.06 0.01
7.4: 0.79 0.05 0.06 0.07 0.01
7.6: 0.79 0.05 0.06 0.08 0.01

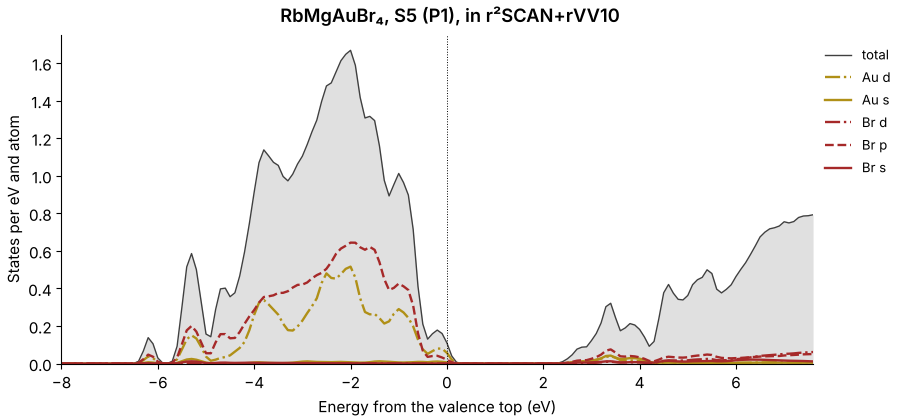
Density of states of S5, smeared by 0.1 eV. The gap on the k-mesh is 2.49 eV. The valence top has most weight on Au d, and the conduction bottom on Br p. No bands along a path were calculated for this cell of 56 atoms.

S6, an ordered state, has 56 atoms in the cell that was calculated.
Its relaxation, from the learned potential's structure, with the volume in Å³/atom, the pressure in GPa, the largest force in eV/Å and the energy in meV/atom above the last step's:
29.747 +0.51 0.242 +1.02
30.346 +0.12 0.242 +1.18
29.966 +0.01 0.018 0.00
Relaxed:
P1; a 9.771, b 13.119, c 13.567, α 91.0, β 90.6, γ 105.2
Rb 0.590 0.335 0.081
Rb 0.424 0.713 0.270
Rb 0.932 0.708 0.408
Rb 0.584 0.307 0.574
Rb 0.428 0.685 0.839
Rb 0.952 0.711 0.918
Rb 0.078 0.304 0.668
Rb 0.098 0.307 0.166
Mg 0.706 0.051 0.358
Mg 0.322 0.958 0.104
Mg 0.825 0.958 0.097
Mg 0.210 0.055 0.348
Mg 0.705 0.053 0.860
Mg 0.322 0.961 0.609
Mg 0.818 0.955 0.596
Mg 0.210 0.059 0.849
Au 0.835 0.370 0.403
Au 0.854 0.369 0.909
Au 0.248 0.520 0.451
Au 0.406 0.379 0.360
Au 0.620 0.639 0.095
Au 0.181 0.651 0.639
Au 0.418 0.377 0.855
Au 0.613 0.637 0.613
Br 0.742 0.240 0.273
Br 0.292 0.774 0.037
Br 0.835 0.763 0.157
Br 0.203 0.246 0.421
Br 0.612 0.512 0.308
Br 0.394 0.518 0.054
Br 0.113 0.537 0.303
Br 0.942 0.484 0.050
Br 0.452 0.061 0.445
Br 0.584 0.960 0.191
Br 0.083 0.974 0.012
Br 0.950 0.045 0.265
Br 0.687 0.865 0.434
Br 0.338 0.145 0.192
Br 0.833 0.141 0.022
Br 0.196 0.874 0.268
Br 0.741 0.242 0.780
Br 0.299 0.777 0.516
Br 0.833 0.764 0.658
Br 0.201 0.256 0.912
Br 0.635 0.502 0.809
Br 0.396 0.496 0.592
Br 0.095 0.543 0.781
Br 0.899 0.482 0.548
Br 0.455 0.070 0.945
Br 0.577 0.951 0.694
Br 0.080 0.967 0.513
Br 0.947 0.045 0.763
Br 0.698 0.870 0.936
Br 0.330 0.145 0.690
Br 0.827 0.138 0.521
Br 0.202 0.875 0.769
Rb has 6 to 9 Br at 3.25–3.98 Å (uncounted ones from 4.00); Mg has 6 Br at 2.51–2.80 Å; Au has 2 Br at 2.41–2.47 Å.
By those neighbours, the Rb polyhedra share corners, edges and faces with one another and form sheets; the Mg polyhedra share corners and edges with one another and form sheets; the Au polyhedra share corners with one another and form isolated groups. All the bonds between cations and anions together form a three-dimensional network.

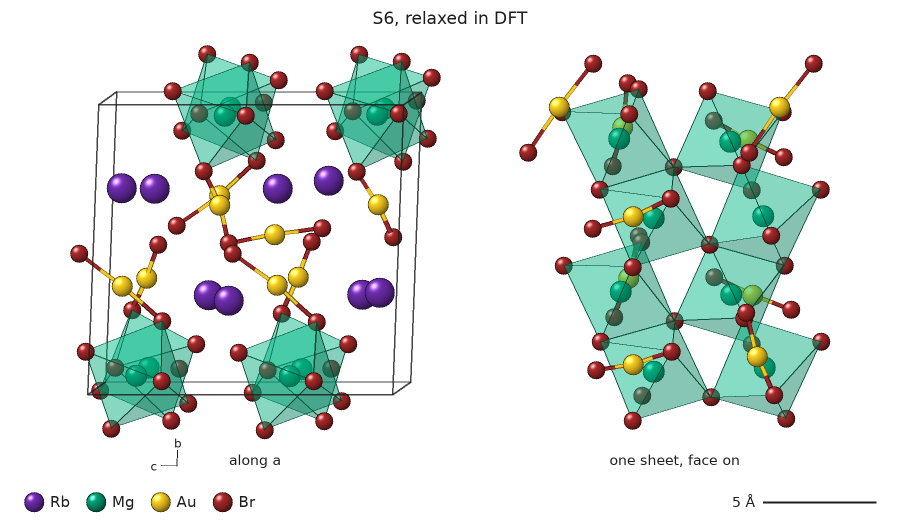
S6, relaxed in DFT, seen along a (left) and as one sheet, face on (right), with its conventional cell outlined. Polyhedra are drawn round Mg, and the bonds of Rb are left out.

Volume 29.97 Å³/atom. Energy +4.8 meV/atom above DFT's lowest, where the learned potential had +2.5 above its own lowest of these.
On the final k-mesh, 3×2×2, the largest force is 0.018 eV/Å.
The gap is 2.93 eV, and the smallest direct one 2.94 eV.
The valence top lies at k = (0.333, 0.000, 0.000) in the calculated cell's axes, and is, by the weights at the k-mesh's own edge, 59% Au d, 30% Br p and 10% Au s. Its inverse masses along x, y and z are 0.04, 0.09 and 0.28 per electron mass.
The conduction bottom lies at k = (0.000, 0.000, 0.000) in the calculated cell's axes, and is, by the weights at the k-mesh's own edge, 28% Au d, 28% Br p, 17% Au s, 16% Br s and 3% Rb s. Its inverse masses along x, y and z are 1.65, 1.52 and 1.65 per electron mass.
The relaxation and the bands in r²SCAN+rVV10 took 5404 s on 60 CPU cores (Intel(R) Xeon(R) Processor).
In our DFT code, on that code's own k-mesh, r²SCAN without rVV10 gives a gap of 2.96 eV and the hybrid with 29.0% exact exchange 5.00 eV. That share is 1/ε∞, with ε∞ = 3.45 from r²SCAN's linear response for S3, since this one's own ε∞ wasn't calculated. Adding the shift gives 4.96 eV.
The density of states per eV and atom, smeared by 0.1 eV, against the energy in eV from the valence top. An orbital's share counts only what lies in the atoms' spheres. Energies with no states are left out. Columns: total, Br p, Br d, Rb d, Au d.
-6.0: 0.07 0.02 0.00 0.00 0.02
-5.8: 0.10 0.04 0.00 0.00 0.03
-5.4: 0.01 0.00 0.00 0.00 0.00
-5.2: 0.25 0.09 0.00 0.00 0.07
-5.0: 0.65 0.22 0.00 0.00 0.17
-4.8: 0.32 0.11 0.00 0.00 0.09
-4.6: 0.07 0.03 0.00 0.00 0.01
-4.4: 0.48 0.19 0.00 0.00 0.03
-4.2: 0.38 0.14 0.00 0.00 0.05
-4.0: 0.41 0.15 0.00 0.00 0.06
-3.8: 0.54 0.20 0.00 0.00 0.10
-3.6: 0.97 0.34 0.00 0.00 0.23
-3.4: 1.16 0.39 0.00 0.00 0.31
-3.2: 1.05 0.37 0.00 0.00 0.26
-3.0: 1.02 0.40 0.00 0.00 0.20
-2.8: 1.08 0.44 0.00 0.00 0.18
-2.6: 1.04 0.44 0.00 0.00 0.18
-2.4: 1.12 0.48 0.00 0.00 0.20
-2.2: 1.35 0.51 0.00 0.00 0.36
-2.0: 1.76 0.53 0.00 0.00 0.70
-1.8: 1.91 0.62 0.00 0.00 0.73
-1.6: 1.58 0.63 0.00 0.00 0.46
-1.4: 1.39 0.61 0.00 0.00 0.33
-1.2: 1.31 0.62 0.00 0.00 0.25
-1.0: 0.97 0.46 0.00 0.00 0.19
-0.8: 0.97 0.40 0.00 0.00 0.29
-0.6: 1.01 0.42 0.00 0.00 0.28
-0.4: 0.57 0.23 0.00 0.00 0.17
-0.2: 0.47 0.16 0.00 0.00 0.17
0.0: 0.27 0.07 0.00 0.00 0.11
0.2: 0.02 0.00 0.00 0.00 0.01
2.8: 0.01 0.00 0.00 0.00 0.00
3.0: 0.04 0.01 0.00 0.00 0.01
3.2: 0.12 0.03 0.00 0.00 0.02
3.4: 0.04 0.01 0.00 0.00 0.00
3.6: 0.17 0.04 0.00 0.00 0.02
3.8: 0.31 0.07 0.01 0.00 0.03
4.0: 0.33 0.07 0.01 0.00 0.03
4.2: 0.24 0.05 0.01 0.00 0.02
4.4: 0.16 0.03 0.01 0.00 0.01
4.6: 0.09 0.01 0.00 0.00 0.00
4.8: 0.32 0.02 0.01 0.01 0.00
5.0: 0.41 0.03 0.02 0.01 0.00
5.2: 0.39 0.03 0.02 0.01 0.00
5.4: 0.44 0.04 0.02 0.01 0.00
5.6: 0.41 0.04 0.02 0.01 0.00
5.8: 0.53 0.05 0.03 0.02 0.00
6.0: 0.46 0.04 0.02 0.02 0.00
6.2: 0.37 0.03 0.02 0.01 0.00
6.4: 0.45 0.03 0.02 0.02 0.00
6.6: 0.63 0.04 0.04 0.03 0.00
6.8: 0.74 0.05 0.04 0.04 0.01
7.0: 0.70 0.04 0.04 0.05 0.01
7.2: 0.65 0.04 0.04 0.05 0.01
7.4: 0.75 0.05 0.05 0.07 0.01
7.6: 0.78 0.05 0.06 0.07 0.01
7.8: 0.79 0.05 0.06 0.08 0.01
8.0: 0.84 0.05 0.06 0.09 0.01

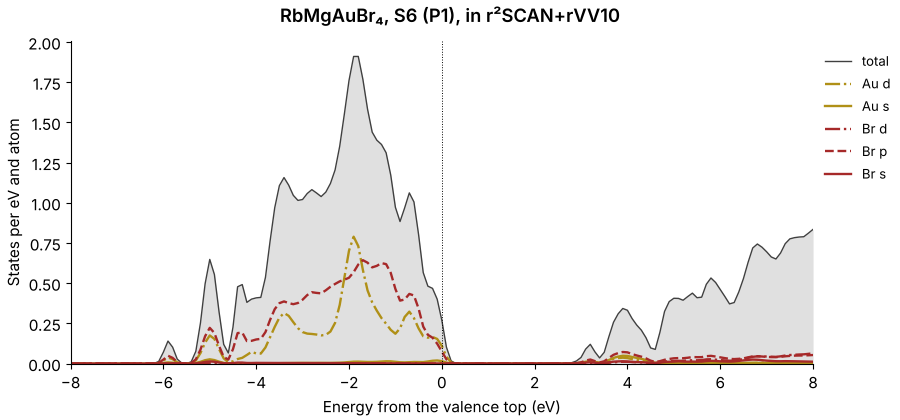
Density of states of S6, smeared by 0.1 eV. The gap on the k-mesh is 2.93 eV. The valence top has most weight on Au d, and the conduction bottom on Au d. No bands along a path were calculated for this cell of 56 atoms.

S7, an ordered state, has 28 atoms in the cell that was calculated.
Its relaxation, from the learned potential's structure, with the volume in Å³/atom, the pressure in GPa, the largest force in eV/Å and the energy in meV/atom above the last step's:
29.666 +0.56 0.263 +1.18
30.263 +0.15 0.268 +1.28
29.913 +0.02 0.019 0.00
Relaxed:
P1; a 6.756, b 9.849, c 13.019, α 104.6, β 92.1, γ 90.2
Rb 0.091 0.382 0.702
Rb 0.613 0.570 0.284
Rb 0.814 0.085 0.297
Rb 0.366 0.944 0.695
Mg 0.700 0.293 0.935
Mg 0.216 0.681 0.038
Mg 0.189 0.184 0.042
Mg 0.687 0.796 0.950
Au 0.182 0.882 0.367
Au 0.959 0.744 0.497
Au 0.745 0.597 0.625
Au 0.254 0.390 0.378
Br 0.569 0.279 0.749
Br 0.104 0.665 0.232
Br 0.332 0.187 0.237
Br 0.823 0.809 0.763
Br 0.718 0.383 0.485
Br 0.246 0.600 0.526
Br 0.673 0.884 0.473
Br 0.227 0.106 0.496
Br 0.880 0.557 0.946
Br 0.381 0.423 0.036
Br 0.022 0.923 0.049
Br 0.518 0.057 0.960
Br 0.874 0.310 0.127
Br 0.361 0.677 0.854
Br 0.024 0.159 0.858
Br 0.539 0.809 0.134
Rb has 8 or 9 Br at 3.38–4.10 Å (uncounted ones from 4.11); Mg has 6 Br at 2.52–2.83 Å; Au has 2 Br at 2.42–2.48 Å.
By those neighbours, the Rb polyhedra share corners, edges and faces with one another and form sheets; the Mg polyhedra share corners and edges with one another and form sheets; the Au polyhedra share corners with one another and form isolated groups. All the bonds between cations and anions together form a three-dimensional network.

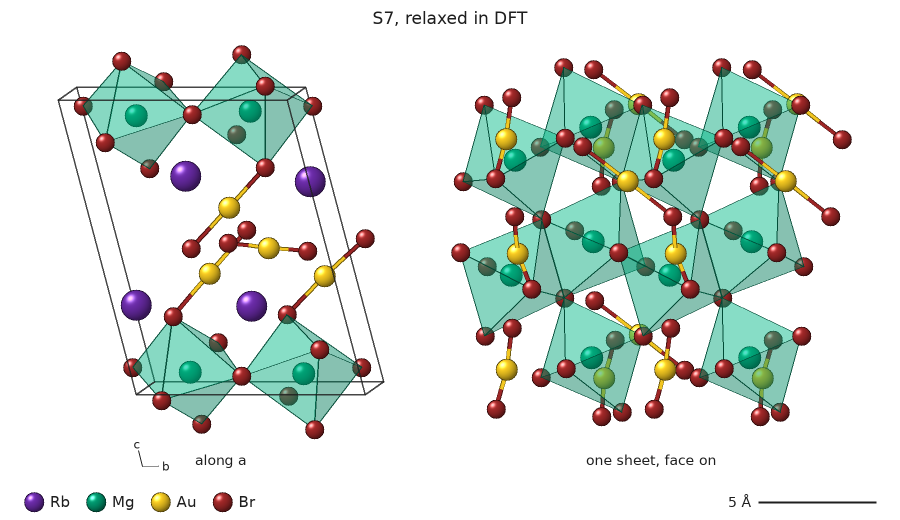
S7, relaxed in DFT, seen along a (left) and as one sheet, face on (right), with its conventional cell outlined. Polyhedra are drawn round Mg, and the bonds of Rb are left out.

Volume 29.91 Å³/atom. Energy +1.5 meV/atom above DFT's lowest, where the learned potential had +2.5 above its own lowest of these.
On the final k-mesh, 4×3×2, the largest force is 0.018 eV/Å.
The gap is 2.46 eV, and the smallest direct one 2.68 eV.
The valence top lies at Y, and is, by the weights at the k-mesh's own edge, 67% Au d, 23% Br p and 8% Au s. Its inverse masses along x, y and z are 0.53, 0.18 and 0.16 per electron mass.
The conduction bottom lies at Γ, and is, by the weights at the k-mesh's own edge, 30% Au d, 28% Br p, 16% Au s, 15% Br s and 3% Rb s. Its inverse masses along x, y and z are 1.29, 1.94 and 1.55 per electron mass.
The relaxation and the bands in r²SCAN+rVV10 took 4143 s on 60 CPU cores (Intel(R) Xeon(R) Processor).
In our DFT code, on that code's own k-mesh, r²SCAN without rVV10 gives a gap of 2.53 eV and the hybrid with 29.0% exact exchange 4.52 eV. That share is 1/ε∞, with ε∞ = 3.45 from r²SCAN's linear response for S3, since this one's own ε∞ wasn't calculated. Adding the shift gives 4.45 eV.
The bands nearest the valence top, in eV from it:
Γ: -1.21 -1.10 -1.07 -0.99 -0.95 -0.92 -0.76 -0.22 2.46 3.33 3.42 3.81 4.42 4.48 4.64 5.15
X: -1.21 -1.20 -1.08 -0.98 -0.92 -0.90 -0.87 -0.23 2.92 3.21 3.43 4.06 4.31 4.50 4.76 5.04
Y: -1.08 -1.05 -1.00 -0.95 -0.93 -0.86 -0.65 0.00 2.93 3.33 3.44 3.66 4.41 4.63 4.88 5.05
Z: -1.20 -1.13 -1.07 -0.98 -0.93 -0.90 -0.79 -0.22 2.63 3.29 3.45 3.96 4.04 4.65 4.78 5.17
R_2: -1.19 -1.09 -1.05 -0.96 -0.93 -0.89 -0.66 -0.03 3.01 3.36 3.45 3.80 4.50 4.68 4.73 5.07
T_2: -1.11 -1.07 -0.99 -0.95 -0.92 -0.90 -0.67 -0.01 2.94 3.35 3.47 3.72 4.49 4.71 4.89 4.96
U_2: -1.23 -1.16 -1.06 -0.99 -0.95 -0.91 -0.86 -0.24 2.85 3.16 3.44 4.08 4.38 4.62 4.79 5.09
V_2: -1.17 -1.09 -1.05 -0.99 -0.95 -0.91 -0.69 -0.03 3.01 3.37 3.49 3.76 4.55 4.73 4.85 4.98
0.5 of the way from Γ to X: -1.21 -1.17 -1.08 -1.01 -0.93 -0.91 -0.81 -0.23 2.66 3.34 3.40 3.90 4.38 4.48 4.69 5.11
0.5 of the way from Y to Γ: -1.15 -1.10 -1.01 -0.99 -0.95 -0.90 -0.71 -0.10 2.68 3.37 3.44 3.75 4.43 4.62 4.78 5.00
0.5 of the way from Γ to Z: -1.21 -1.11 -1.07 -0.99 -0.94 -0.92 -0.77 -0.22 2.54 3.31 3.44 3.85 4.26 4.55 4.72 5.18
0.5 of the way from R_2 to Γ: -1.18 -1.09 -1.04 -0.99 -0.97 -0.93 -0.71 -0.10 2.73 3.40 3.46 3.77 4.46 4.66 4.83 5.03
0.5 of the way from Γ to T_2: -1.14 -1.11 -1.03 -1.01 -0.94 -0.91 -0.72 -0.10 2.73 3.36 3.45 3.78 4.37 4.70 4.78 5.09
0.5 of the way from U_2 to Γ: -1.20 -1.17 -1.05 -1.02 -0.95 -0.90 -0.81 -0.23 2.62 3.30 3.43 3.91 4.39 4.45 4.83 5.14
0.5 of the way from Γ to V_2: -1.18 -1.11 -1.04 -0.99 -0.94 -0.91 -0.76 -0.12 2.85 3.28 3.46 3.79 4.48 4.65 4.76 5.04
The density of states per eV and atom, smeared by 0.1 eV, against the energy in eV from the valence top. An orbital's share counts only what lies in the atoms' spheres. Energies with no states are left out. Columns: total, Br p, Br d, Rb d, Au s, Au d.
-6.2: 0.18 0.06 0.00 0.00 0.01 0.05
-6.0: 0.17 0.06 0.00 0.00 0.01 0.05
-5.8: 0.01 0.00 0.00 0.00 0.00 0.00
-5.6: 0.22 0.08 0.00 0.00 0.01 0.05
-5.4: 0.66 0.23 0.00 0.00 0.03 0.18
-5.2: 0.18 0.06 0.00 0.00 0.01 0.05
-5.0: 0.01 0.00 0.00 0.00 0.00 0.00
-4.8: 0.24 0.10 0.00 0.00 0.00 0.02
-4.6: 0.51 0.20 0.00 0.00 0.00 0.05
-4.4: 0.59 0.19 0.00 0.00 0.00 0.15
-4.2: 0.60 0.19 0.00 0.00 0.00 0.15
-4.0: 1.02 0.32 0.00 0.00 0.01 0.30
-3.8: 1.24 0.37 0.00 0.00 0.01 0.40
-3.6: 0.92 0.31 0.00 0.00 0.00 0.24
-3.4: 0.91 0.37 0.00 0.00 0.00 0.15
-3.2: 1.05 0.43 0.00 0.00 0.00 0.17
-3.0: 1.03 0.42 0.00 0.00 0.00 0.19
-2.8: 1.08 0.43 0.00 0.00 0.01 0.23
-2.6: 1.30 0.42 0.00 0.00 0.01 0.45
-2.4: 1.68 0.44 0.00 0.00 0.01 0.76
-2.2: 1.73 0.57 0.00 0.00 0.01 0.64
-2.0: 1.72 0.70 0.00 0.00 0.01 0.46
-1.8: 1.38 0.65 0.00 0.00 0.01 0.26
-1.6: 1.32 0.67 0.00 0.00 0.01 0.19
-1.4: 1.21 0.61 0.00 0.00 0.01 0.19
-1.2: 1.07 0.49 0.00 0.00 0.01 0.24
-1.0: 1.23 0.59 0.00 0.00 0.01 0.25
-0.8: 0.55 0.26 0.00 0.00 0.01 0.12
-0.6: 0.13 0.05 0.00 0.00 0.00 0.04
-0.4: 0.02 0.00 0.00 0.00 0.00 0.01
-0.2: 0.18 0.03 0.00 0.00 0.01 0.10
0.0: 0.15 0.03 0.00 0.00 0.01 0.08
0.2: 0.01 0.00 0.00 0.00 0.00 0.00
2.4: 0.01 0.00 0.00 0.00 0.00 0.00
2.6: 0.06 0.01 0.00 0.00 0.01 0.01
2.8: 0.17 0.04 0.00 0.00 0.02 0.03
3.0: 0.11 0.02 0.00 0.00 0.02 0.02
3.2: 0.16 0.04 0.01 0.00 0.02 0.02
3.4: 0.44 0.10 0.02 0.00 0.06 0.05
3.6: 0.16 0.04 0.01 0.00 0.02 0.02
3.8: 0.21 0.04 0.01 0.00 0.03 0.01
4.0: 0.10 0.02 0.00 0.00 0.01 0.01
4.2: 0.05 0.00 0.00 0.00 0.00 0.00
4.4: 0.23 0.02 0.01 0.01 0.00 0.00
4.6: 0.41 0.03 0.02 0.01 0.01 0.00
4.8: 0.36 0.03 0.01 0.01 0.00 0.00
5.0: 0.38 0.03 0.02 0.01 0.00 0.00
5.2: 0.50 0.05 0.02 0.01 0.00 0.00
5.4: 0.49 0.05 0.03 0.01 0.00 0.00
5.6: 0.45 0.04 0.02 0.01 0.00 0.00
5.8: 0.37 0.03 0.02 0.01 0.00 0.00
6.0: 0.42 0.03 0.02 0.02 0.00 0.00
6.2: 0.54 0.03 0.03 0.03 0.00 0.00
6.4: 0.72 0.04 0.04 0.05 0.00 0.01
6.6: 0.77 0.04 0.05 0.06 0.00 0.01
6.8: 0.71 0.04 0.04 0.06 0.00 0.01
7.0: 0.66 0.04 0.04 0.06 0.00 0.01
7.2: 0.78 0.05 0.05 0.08 0.00 0.01
7.4: 0.82 0.05 0.06 0.09 0.00 0.01

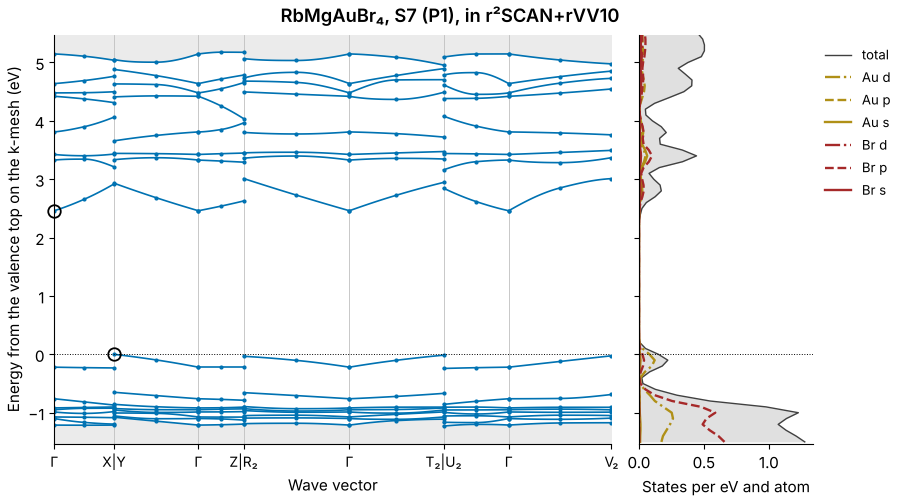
Bands and density of states of S7, in its cell of 28 atoms. The gap is 2.46 eV and indirect. The valence top lies at Y with most weight on Au d, and the conduction bottom at Γ with most on Au d. Dots are calculated levels and lines join them in order of energy; only 16 bands round the valence top were kept, and any others lie in the grey areas. Rings mark the band edges.

S8, an ordered state, has 28 atoms in the cell that was calculated.
Its relaxation, from the learned potential's structure, with the volume in Å³/atom, the pressure in GPa, the largest force in eV/Å and the energy in meV/atom above the last step's:
29.369 +0.53 0.178 +0.84
29.961 +0.11 0.173 +0.84
29.661 +0.01 0.013 0.00
Relaxed:
P21; a 9.986, b 6.778, c 12.657, α 90.0, β 104.2, γ 90.0
Rb 2a 0.591 0.925 0.804
Rb 2a 0.908 0.225 0.196
Mg 2a 0.696 0.316 0.549
Mg 2a 0.804 0.834 0.451
Au 2a 0.112 0.873 0.119
Au 2a 0.388 0.279 0.881
Br 2a 0.678 0.442 0.743
Br 2a 0.822 0.709 0.257
Br 2a 0.605 0.305 0.015
Br 2a 0.105 0.348 0.016
Br 2a 0.432 0.141 0.547
Br 2a 0.068 0.009 0.453
Br 2a 0.680 0.154 0.360
Br 2a 0.820 0.995 0.640
Rb has 8 Br at 3.36–3.74 Å; Mg has 6 Br at 2.60–2.89 Å; Au has 2 Br at 2.41–2.42 Å.
By those neighbours, the Rb polyhedra share corners and edges with one another and form sheets; the Mg polyhedra share corners and edges with one another and form sheets; no two Au share an anion. All the bonds between cations and anions together form a three-dimensional network.

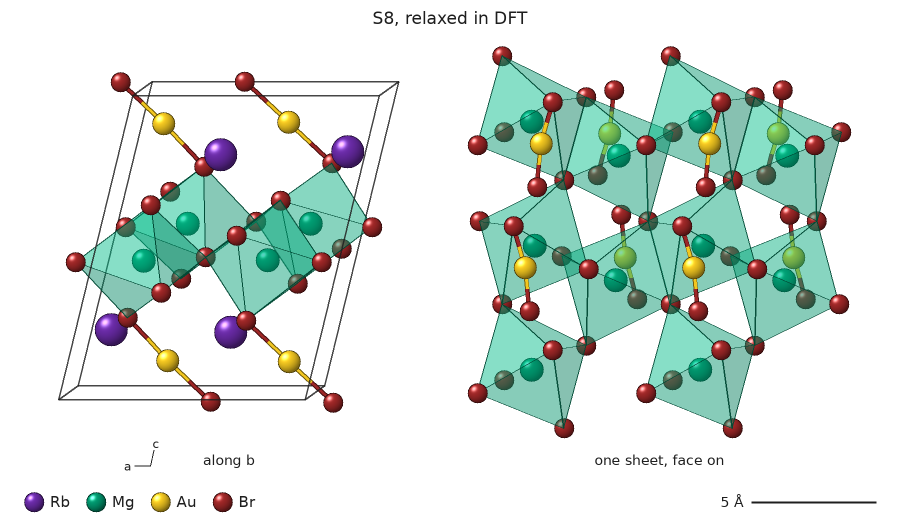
S8, relaxed in DFT, seen along b (left) and as one sheet, face on (right), with its conventional cell outlined. Polyhedra are drawn round Mg, and the bonds of Rb are left out.

Volume 29.66 Å³/atom. Energy +6.2 meV/atom above DFT's lowest, where the learned potential had +2.6 above its own lowest of these.
On the final k-mesh, 4×3×2, the largest force is 0.015 eV/Å.
The gap is 3.18 eV, and the smallest direct one 3.36 eV.
The valence top lies at E, and is, by the weights at the k-mesh's own edge, 49% Br p, 45% Au d and 5% Au s, 2-fold degenerate or nearly so. Its inverse masses along x, y and z, as a mean over those bands, are 0.24, 0.54 and 0.22 per electron mass.
The conduction bottom lies at Γ, and is, by the weights at the k-mesh's own edge, 27% Au d, 22% Br p, 21% Br s, 14% Au s and 6% Rb s. Its inverse masses along x, y and z are 2.36, 1.58 and 2.57 per electron mass.
The relaxation and the bands in r²SCAN+rVV10 took 2042 s on 60 CPU cores (Intel(R) Xeon(R) Processor).
In our DFT code, on that code's own k-mesh, r²SCAN without rVV10 gives a gap of 3.29 eV and the hybrid with 29.0% exact exchange 5.32 eV. That share is 1/ε∞, with ε∞ = 3.45 from r²SCAN's linear response for S3, since this one's own ε∞ wasn't calculated. Adding the shift gives 5.22 eV.
The bands nearest the valence top, in eV from it:
Γ: -0.62 -0.57 -0.52 -0.48 -0.40 -0.38 -0.25 -0.17 3.19 4.05 4.22 4.44 4.81 5.18 5.20 5.23
Z: -0.51 -0.51 -0.44 -0.44 -0.08 -0.08 -0.06 -0.06 3.91 3.91 4.26 4.26 5.16 5.16 5.26 5.26
D: -0.49 -0.49 -0.48 -0.48 -0.09 -0.09 -0.07 -0.07 3.94 3.94 4.32 4.32 5.17 5.17 5.39 5.39
B: -0.58 -0.55 -0.50 -0.47 -0.39 -0.34 -0.28 -0.17 3.58 3.86 4.28 4.42 4.57 4.95 5.44 5.46
A: -0.62 -0.62 -0.50 -0.49 -0.43 -0.43 -0.35 -0.34 3.76 3.77 4.24 4.25 4.97 4.97 5.43 5.43
E: -0.57 -0.57 -0.57 -0.57 -0.17 -0.17 0.01 0.01 4.06 4.06 4.19 4.19 5.09 5.09 5.24 5.24
C_2: -0.60 -0.60 -0.59 -0.59 -0.18 -0.18 -0.01 -0.01 4.12 4.12 4.17 4.17 5.00 5.00 5.37 5.37
Y_2: -0.63 -0.63 -0.47 -0.47 -0.41 -0.41 -0.36 -0.35 3.91 3.91 4.20 4.20 4.97 4.97 5.28 5.28
0.5 of the way from Γ to Z: -0.52 -0.52 -0.51 -0.45 -0.31 -0.15 -0.14 -0.11 3.47 4.05 4.20 4.39 5.09 5.12 5.23 5.28
0.5 of the way from Z to D: -0.50 -0.50 -0.46 -0.46 -0.08 -0.08 -0.07 -0.07 3.92 3.92 4.29 4.29 5.17 5.17 5.33 5.33
0.5 of the way from D to B: -0.56 -0.53 -0.47 -0.42 -0.33 -0.17 -0.14 -0.11 3.71 3.96 4.27 4.39 4.89 5.05 5.26 5.45
0.5 of the way from B to Γ: -0.59 -0.56 -0.51 -0.49 -0.39 -0.36 -0.26 -0.17 3.34 4.00 4.25 4.43 4.69 5.02 5.27 5.39
0.5 of the way from Γ to A: -0.61 -0.58 -0.54 -0.48 -0.42 -0.40 -0.28 -0.25 3.37 4.10 4.11 4.37 4.91 5.05 5.23 5.42
0.5 of the way from A to E: -0.62 -0.62 -0.53 -0.53 -0.30 -0.30 -0.12 -0.12 3.89 3.89 4.23 4.23 5.05 5.05 5.36 5.36
0.5 of the way from E to Z: -0.54 -0.54 -0.49 -0.49 -0.14 -0.14 -0.01 -0.01 3.98 3.98 4.24 4.24 5.13 5.13 5.24 5.24
0.5 of the way from Z to C_2: -0.55 -0.55 -0.50 -0.50 -0.15 -0.15 -0.02 -0.02 3.97 3.97 4.26 4.26 5.07 5.07 5.31 5.31
0.5 of the way from C_2 to Y_2: -0.64 -0.64 -0.53 -0.53 -0.32 -0.31 -0.13 -0.12 3.98 3.99 4.20 4.20 4.99 4.99 5.41 5.41
0.5 of the way from Y_2 to Γ: -0.58 -0.58 -0.57 -0.49 -0.41 -0.40 -0.28 -0.25 3.45 4.09 4.16 4.34 4.84 5.09 5.27 5.41
The density of states per eV and atom, smeared by 0.1 eV, against the energy in eV from the valence top. An orbital's share counts only what lies in the atoms' spheres. Energies with no states are left out. Columns: total, Br p, Br d, Rb d, Au s, Au d.
-5.2: 0.15 0.05 0.00 0.00 0.01 0.03
-5.0: 0.94 0.33 0.01 0.00 0.04 0.24
-4.8: 0.34 0.12 0.00 0.00 0.01 0.10
-4.6: 0.01 0.01 0.00 0.00 0.00 0.00
-4.4: 0.34 0.14 0.00 0.00 0.00 0.02
-4.2: 0.43 0.17 0.00 0.00 0.00 0.03
-4.0: 0.35 0.14 0.00 0.00 0.00 0.02
-3.8: 0.37 0.15 0.00 0.00 0.00 0.04
-3.6: 0.82 0.31 0.00 0.00 0.00 0.14
-3.4: 1.26 0.44 0.00 0.00 0.00 0.32
-3.2: 1.19 0.43 0.00 0.00 0.00 0.30
-3.0: 0.91 0.38 0.00 0.00 0.00 0.14
-2.8: 0.93 0.39 0.00 0.00 0.00 0.14
-2.6: 1.10 0.49 0.00 0.00 0.00 0.14
-2.4: 1.24 0.57 0.00 0.00 0.00 0.15
-2.2: 1.11 0.50 0.00 0.00 0.01 0.17
-2.0: 1.53 0.65 0.00 0.00 0.01 0.33
-1.8: 2.14 0.72 0.00 0.00 0.01 0.79
-1.6: 2.26 0.62 0.00 0.00 0.01 1.07
-1.4: 1.46 0.58 0.00 0.00 0.01 0.43
-1.2: 1.38 0.61 0.00 0.00 0.02 0.31
-1.0: 0.94 0.35 0.00 0.00 0.03 0.26
-0.8: 0.30 0.10 0.00 0.00 0.01 0.09
-0.6: 0.90 0.34 0.00 0.00 0.00 0.32
-0.4: 0.85 0.32 0.00 0.00 0.01 0.29
-0.2: 0.68 0.25 0.00 0.00 0.02 0.23
0.0: 0.35 0.13 0.00 0.00 0.01 0.12
0.2: 0.02 0.01 0.00 0.00 0.00 0.01
3.2: 0.01 0.00 0.00 0.00 0.00 0.00
3.4: 0.03 0.00 0.00 0.00 0.00 0.00
3.6: 0.11 0.02 0.00 0.00 0.01 0.01
3.8: 0.17 0.03 0.00 0.00 0.02 0.02
4.0: 0.37 0.08 0.01 0.00 0.06 0.04
4.2: 0.49 0.10 0.02 0.01 0.08 0.05
4.4: 0.24 0.05 0.01 0.00 0.04 0.02
4.6: 0.03 0.00 0.00 0.00 0.00 0.00
4.8: 0.09 0.01 0.00 0.00 0.00 0.00
5.0: 0.38 0.03 0.02 0.01 0.00 0.00
5.2: 0.52 0.03 0.03 0.01 0.00 0.00
5.4: 0.53 0.04 0.02 0.02 0.00 0.00
5.6: 0.63 0.06 0.03 0.02 0.00 0.00
5.8: 0.48 0.04 0.02 0.01 0.00 0.00
6.0: 0.36 0.03 0.02 0.01 0.00 0.00
6.2: 0.48 0.04 0.02 0.02 0.00 0.00
6.4: 0.57 0.04 0.03 0.02 0.00 0.00
6.6: 0.57 0.04 0.03 0.03 0.00 0.00
6.8: 0.71 0.05 0.04 0.05 0.00 0.01
7.0: 0.71 0.04 0.05 0.05 0.00 0.00
7.2: 0.60 0.04 0.04 0.05 0.00 0.00
7.4: 0.65 0.04 0.04 0.06 0.00 0.01
7.6: 0.82 0.05 0.06 0.08 0.00 0.01
7.8: 0.87 0.05 0.06 0.09 0.00 0.01

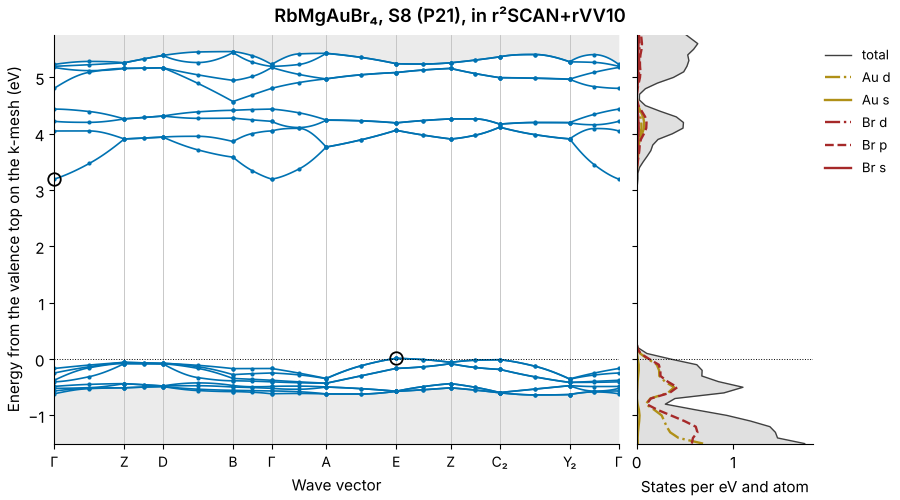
Bands and density of states of S8, in its cell of 28 atoms. The gap is 3.18 eV and indirect. The valence top lies at E with most weight on Br p, and the conduction bottom at Γ with most on Au d. Dots are calculated levels and lines join them in order of energy; only 16 bands round the valence top were kept, and any others lie in the grey areas. Rings mark the band edges.
